# The electronic structure of LiSn2Pd2Cl9, state by state

The nominal charges in LiSn2Pd2Cl9 are Li +1, Sn +2, Pd +2 and Cl -1. A search with a learned interatomic potential found its low states, of which a few were chosen to stand for the rest. The states were relaxed in DFT (VASP 6.6.1, r²SCAN+rVV10, PAW, a cutoff of 600 eV, no spin-orbit coupling and no U), keeping their symmetry. They were picked by the potential's energies, as the lowest states of the close polymorphs and of some unlike ones, so some low states are left out. The relaxations used a coarser k-mesh than the final energies and bands. Spins started parallel, so other magnetic orders weren't tried here. A structure is given by its space group, its conventional cell in Å and degrees, and one atom of each site, with its Wyckoff position and fractional coordinates. Wave vectors and meshes refer to the primitive cell that was calculated, which isn't always the one printed. An atom's neighbours are those within 1.2 times the distance of its nearest, with each distance scaled by the two atoms' covalent radii, and any within the sum of those radii.

S1, an ordered state, has 14 atoms in the cell that was calculated.
Its relaxation, from the learned potential's structure, with the volume in Å³/atom, the pressure in GPa, the largest force in eV/Å and the energy in meV/atom above the last step's:
26.099 +1.17 0.339 +2.51
26.625 +0.94 0.327 +2.60
26.280 +0.08 0.035 +0.04
26.267 +0.07 0.023 +0.04
26.282 +0.06 0.025 +0.04
26.304 +0.08 0.019 0.00
Relaxed:
P1; a 6.299, b 6.609, c 9.771, α 79.4, β 72.0, γ 73.2
Li 0.242 0.304 0.751
Sn 0.077 0.820 0.896
Sn 0.573 0.242 0.348
Pd 0.859 0.818 0.158
Pd 0.901 0.314 0.141
Cl 0.889 0.191 0.826
Cl 0.604 0.324 0.567
Cl 0.585 0.868 0.409
Cl 0.039 0.692 0.696
Cl 0.651 0.634 0.093
Cl 0.178 0.392 0.379
Cl 0.258 0.400 0.973
Cl 0.111 0.978 0.204
Cl 0.444 0.890 0.802
Li has 5 Cl at 2.40–2.69 Å; Sn has 3 or 4 Cl at 2.34–2.74 Å; Pd has 3 Cl at 2.31–2.54 Å; Sn–Pd contacts of 2.50–2.51 Å.
By those neighbours, no two Li share an anion; no two Sn share an anion; the Pd polyhedra share corners with one another and form chains. All the bonds between cations and anions together form sheets.

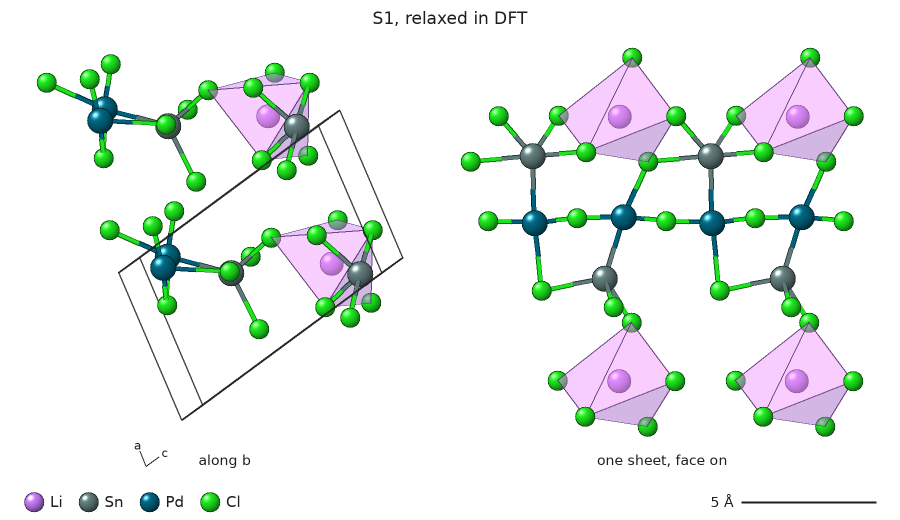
S1, relaxed in DFT, seen along b (left) and as one sheet, face on (right), with its conventional cell outlined. Polyhedra are drawn round Li.

Volume 26.30 Å³/atom. Energy 0.0 meV/atom above DFT's lowest, where the learned potential had 0.0 above its own lowest of these.
On the final k-mesh, 4×4×3, the largest force is 0.014 eV/Å.
The gap is 1.39 eV, and the smallest direct one 1.43 eV.
The valence top lies at Γ, and is 83% Pd d and 10% Cl p. Its inverse masses along x, y and z are 0.17, 1.20 and 0.01 per electron mass.
The conduction bottom lies at T, and is 53% Pd d, 27% Cl p and 15% Sn s. Its inverse masses along x, y and z are 0.20, 0.73 and 0.28 per electron mass.
The relaxation and the bands in r²SCAN+rVV10 took 3236 s on 16 CPU cores (Intel(R) Xeon(R) Processor).
In our DFT code, on that code's own k-mesh, r²SCAN without rVV10 gives a gap of 1.40 eV and the hybrid with 26.5% exact exchange 3.51 eV. That share is 1/ε∞, with ε∞ = 3.77 from r²SCAN's linear response for this state. Adding the shift gives 3.50 eV.
The bands nearest the valence top, in eV from it:
Γ: -1.54 -1.42 -1.31 -1.26 -1.09 -0.77 -0.61 0.00 1.52 1.72 3.84 4.73 4.83 5.18 5.52 5.70
X: -1.51 -1.39 -1.30 -1.26 -1.04 -0.69 -0.54 -0.02 1.41 1.71 3.85 4.58 4.80 5.12 5.43 5.91
Y: -1.44 -1.30 -1.24 -1.08 -0.93 -0.78 -0.66 -0.42 1.60 1.72 4.09 4.58 4.83 5.24 5.39 5.75
Z: -1.59 -1.40 -1.33 -1.25 -1.00 -0.67 -0.55 0.00 1.62 1.68 4.14 4.55 4.86 5.18 5.35 5.67
R: -1.47 -1.32 -1.17 -0.97 -0.96 -0.79 -0.65 -0.50 1.43 1.70 4.07 4.40 4.71 5.07 5.32 5.82
T: -1.48 -1.33 -1.19 -0.97 -0.96 -0.77 -0.64 -0.48 1.39 1.69 4.14 4.56 4.64 5.01 5.26 5.78
U: -1.64 -1.43 -1.34 -1.25 -1.06 -0.67 -0.57 0.00 1.68 1.72 3.95 4.52 4.85 5.12 5.43 5.86
V: -1.44 -1.30 -1.24 -1.09 -0.94 -0.79 -0.59 -0.44 1.54 1.68 4.15 4.56 4.71 5.30 5.34 5.77
0.1 of the way from Γ to X: -1.54 -1.42 -1.31 -1.26 -1.09 -0.77 -0.61 0.00 1.51 1.72 3.84 4.72 4.82 5.17 5.51 5.71
0.2 of the way from Γ to X: -1.54 -1.42 -1.31 -1.26 -1.09 -0.76 -0.61 0.00 1.50 1.72 3.84 4.72 4.82 5.17 5.51 5.74
0.3 of the way from Γ to X: -1.54 -1.41 -1.31 -1.26 -1.08 -0.75 -0.60 0.00 1.49 1.72 3.84 4.70 4.81 5.16 5.50 5.78
0.4 of the way from Γ to X: -1.54 -1.41 -1.31 -1.26 -1.07 -0.74 -0.59 -0.01 1.48 1.71 3.84 4.68 4.81 5.15 5.49 5.83
0.5 of the way from Γ to X: -1.53 -1.41 -1.31 -1.26 -1.07 -0.73 -0.58 -0.01 1.46 1.71 3.85 4.66 4.80 5.14 5.47 5.86
0.6 of the way from Γ to X: -1.53 -1.40 -1.31 -1.26 -1.06 -0.71 -0.57 -0.01 1.44 1.71 3.85 4.63 4.80 5.13 5.46 5.88
0.7 of the way from Γ to X: -1.52 -1.40 -1.31 -1.26 -1.05 -0.70 -0.56 -0.02 1.43 1.71 3.85 4.61 4.80 5.13 5.45 5.90
0.8 of the way from Γ to X: -1.52 -1.39 -1.30 -1.26 -1.04 -0.70 -0.55 -0.02 1.42 1.71 3.85 4.60 4.80 5.12 5.44 5.91
0.9 of the way from Γ to X: -1.52 -1.39 -1.30 -1.26 -1.04 -0.69 -0.54 -0.02 1.41 1.71 3.85 4.59 4.80 5.12 5.44 5.91
0.1 of the way from Y to Γ: -1.44 -1.30 -1.24 -1.10 -0.92 -0.80 -0.65 -0.42 1.60 1.72 4.09 4.58 4.83 5.23 5.39 5.75
0.2 of the way from Y to Γ: -1.44 -1.31 -1.26 -1.13 -0.90 -0.82 -0.61 -0.40 1.59 1.72 4.09 4.58 4.82 5.22 5.38 5.74
0.3 of the way from Y to Γ: -1.46 -1.34 -1.26 -1.16 -0.90 -0.84 -0.59 -0.36 1.58 1.72 4.09 4.59 4.82 5.20 5.38 5.72
0.4 of the way from Y to Γ: -1.49 -1.36 -1.26 -1.18 -0.94 -0.83 -0.58 -0.30 1.57 1.72 4.07 4.60 4.81 5.18 5.38 5.72
0.5 of the way from Y to Γ: -1.53 -1.38 -1.26 -1.20 -0.99 -0.81 -0.58 -0.23 1.56 1.72 4.04 4.62 4.81 5.17 5.40 5.71
0.6 of the way from Y to Γ: -1.55 -1.39 -1.26 -1.21 -1.03 -0.79 -0.59 -0.16 1.54 1.72 3.98 4.65 4.81 5.16 5.42 5.71
0.7 of the way from Y to Γ: -1.55 -1.40 -1.27 -1.22 -1.07 -0.78 -0.60 -0.10 1.53 1.72 3.93 4.68 4.82 5.16 5.45 5.71
0.8 of the way from Y to Γ: -1.54 -1.41 -1.29 -1.24 -1.09 -0.78 -0.60 -0.04 1.52 1.72 3.88 4.71 4.82 5.16 5.48 5.71
0.9 of the way from Y to Γ: -1.54 -1.42 -1.31 -1.25 -1.09 -0.77 -0.61 -0.01 1.52 1.72 3.85 4.72 4.83 5.17 5.50 5.71
0.1 of the way from Γ to Z: -1.54 -1.42 -1.31 -1.26 -1.09 -0.77 -0.61 0.00 1.52 1.72 3.84 4.71 4.84 5.17 5.50 5.73
0.2 of the way from Γ to Z: -1.56 -1.41 -1.31 -1.25 -1.09 -0.76 -0.60 0.00 1.52 1.72 3.86 4.69 4.87 5.14 5.48 5.78
0.3 of the way from Γ to Z: -1.58 -1.41 -1.31 -1.25 -1.08 -0.75 -0.60 0.00 1.53 1.72 3.89 4.67 4.89 5.13 5.45 5.77
0.4 of the way from Γ to Z: -1.61 -1.41 -1.31 -1.25 -1.07 -0.73 -0.59 0.00 1.54 1.71 3.92 4.64 4.91 5.13 5.43 5.73
0.5 of the way from Γ to Z: -1.63 -1.41 -1.31 -1.25 -1.05 -0.71 -0.58 0.00 1.55 1.71 3.96 4.62 4.91 5.15 5.40 5.70
0.6 of the way from Γ to Z: -1.63 -1.41 -1.32 -1.25 -1.04 -0.70 -0.57 0.00 1.57 1.71 4.01 4.60 4.91 5.16 5.38 5.67
0.7 of the way from Γ to Z: -1.62 -1.40 -1.32 -1.25 -1.02 -0.69 -0.56 0.00 1.59 1.70 4.06 4.59 4.90 5.17 5.36 5.66
0.8 of the way from Γ to Z: -1.60 -1.40 -1.32 -1.25 -1.01 -0.68 -0.55 0.00 1.60 1.69 4.10 4.57 4.88 5.18 5.36 5.66
0.9 of the way from Γ to Z: -1.59 -1.40 -1.33 -1.25 -1.00 -0.68 -0.55 0.00 1.61 1.69 4.13 4.56 4.86 5.18 5.35 5.67
0.1 of the way from R to Γ: -1.47 -1.32 -1.18 -1.02 -0.92 -0.81 -0.62 -0.49 1.43 1.70 4.07 4.41 4.71 5.07 5.32 5.81
0.2 of the way from R to Γ: -1.47 -1.32 -1.21 -1.08 -0.90 -0.82 -0.58 -0.46 1.44 1.70 4.06 4.41 4.70 5.09 5.34 5.80
0.3 of the way from R to Γ: -1.47 -1.33 -1.25 -1.13 -0.92 -0.81 -0.55 -0.40 1.44 1.71 4.05 4.42 4.70 5.11 5.36 5.79
0.4 of the way from R to Γ: -1.49 -1.35 -1.27 -1.17 -0.96 -0.79 -0.55 -0.32 1.45 1.72 4.03 4.43 4.71 5.13 5.40 5.77
0.5 of the way from R to Γ: -1.52 -1.38 -1.27 -1.19 -1.01 -0.77 -0.56 -0.23 1.46 1.72 4.00 4.45 4.74 5.14 5.45 5.74
0.6 of the way from R to Γ: -1.56 -1.39 -1.28 -1.21 -1.05 -0.75 -0.57 -0.16 1.48 1.73 3.96 4.49 4.78 5.14 5.50 5.72
0.7 of the way from R to Γ: -1.57 -1.40 -1.29 -1.23 -1.07 -0.75 -0.59 -0.09 1.49 1.73 3.91 4.55 4.82 5.14 5.54 5.72
0.8 of the way from R to Γ: -1.56 -1.41 -1.30 -1.24 -1.09 -0.76 -0.60 -0.04 1.50 1.72 3.87 4.63 4.84 5.15 5.53 5.73
0.9 of the way from R to Γ: -1.54 -1.42 -1.31 -1.25 -1.09 -0.77 -0.61 -0.01 1.51 1.72 3.85 4.69 4.84 5.17 5.52 5.72
0.1 of the way from Γ to T: -1.54 -1.41 -1.31 -1.25 -1.09 -0.77 -0.61 -0.01 1.51 1.72 3.85 4.70 4.83 5.17 5.52 5.72
0.2 of the way from Γ to T: -1.55 -1.40 -1.30 -1.24 -1.09 -0.77 -0.61 -0.04 1.49 1.72 3.89 4.63 4.84 5.15 5.53 5.72
0.3 of the way from Γ to T: -1.57 -1.40 -1.28 -1.23 -1.07 -0.76 -0.60 -0.09 1.47 1.72 3.95 4.56 4.84 5.13 5.54 5.70
0.4 of the way from Γ to T: -1.57 -1.39 -1.28 -1.21 -1.05 -0.77 -0.59 -0.15 1.45 1.71 4.01 4.49 4.81 5.12 5.53 5.68
0.5 of the way from Γ to T: -1.52 -1.39 -1.28 -1.19 -1.00 -0.78 -0.58 -0.23 1.43 1.70 4.07 4.46 4.76 5.11 5.49 5.68
0.6 of the way from Γ to T: -1.47 -1.37 -1.27 -1.17 -0.95 -0.79 -0.57 -0.30 1.42 1.70 4.10 4.47 4.71 5.09 5.44 5.71
0.7 of the way from Γ to T: -1.46 -1.34 -1.26 -1.13 -0.91 -0.81 -0.57 -0.38 1.41 1.69 4.11 4.52 4.66 5.06 5.38 5.73
0.8 of the way from Γ to T: -1.47 -1.33 -1.22 -1.08 -0.90 -0.81 -0.59 -0.44 1.40 1.69 4.12 4.57 4.62 5.04 5.32 5.76
0.9 of the way from Γ to T: -1.47 -1.33 -1.20 -1.03 -0.92 -0.78 -0.62 -0.47 1.39 1.69 4.13 4.57 4.62 5.02 5.28 5.77
0.1 of the way from U to Γ: -1.64 -1.43 -1.34 -1.25 -1.06 -0.67 -0.57 0.00 1.68 1.72 3.94 4.53 4.85 5.13 5.43 5.85
0.2 of the way from U to Γ: -1.65 -1.43 -1.33 -1.25 -1.07 -0.67 -0.56 0.00 1.67 1.72 3.92 4.54 4.84 5.15 5.45 5.82
0.3 of the way from U to Γ: -1.65 -1.43 -1.33 -1.26 -1.07 -0.67 -0.56 0.00 1.65 1.72 3.90 4.56 4.83 5.18 5.46 5.79
0.4 of the way from U to Γ: -1.64 -1.43 -1.33 -1.26 -1.07 -0.68 -0.56 0.00 1.63 1.71 3.88 4.57 4.83 5.20 5.47 5.77
0.5 of the way from U to Γ: -1.63 -1.42 -1.32 -1.26 -1.08 -0.69 -0.57 0.00 1.60 1.71 3.86 4.59 4.84 5.20 5.48 5.77
0.6 of the way from U to Γ: -1.61 -1.42 -1.32 -1.26 -1.08 -0.71 -0.57 0.00 1.58 1.71 3.85 4.60 4.86 5.18 5.49 5.79
0.7 of the way from U to Γ: -1.58 -1.42 -1.32 -1.26 -1.09 -0.73 -0.59 0.00 1.55 1.71 3.85 4.63 4.87 5.16 5.50 5.80
0.8 of the way from U to Γ: -1.56 -1.42 -1.31 -1.26 -1.09 -0.75 -0.60 0.00 1.53 1.72 3.84 4.67 4.87 5.15 5.50 5.79
0.9 of the way from U to Γ: -1.54 -1.42 -1.31 -1.26 -1.09 -0.77 -0.61 0.00 1.52 1.72 3.84 4.70 4.85 5.17 5.51 5.73
0.1 of the way from Γ to V: -1.54 -1.42 -1.31 -1.25 -1.09 -0.77 -0.61 -0.01 1.52 1.72 3.85 4.72 4.82 5.17 5.49 5.72
0.2 of the way from Γ to V: -1.54 -1.41 -1.29 -1.24 -1.08 -0.77 -0.60 -0.04 1.52 1.72 3.88 4.71 4.81 5.16 5.46 5.73
0.3 of the way from Γ to V: -1.55 -1.40 -1.28 -1.21 -1.06 -0.77 -0.59 -0.10 1.52 1.72 3.93 4.70 4.79 5.14 5.42 5.73
0.4 of the way from Γ to V: -1.55 -1.40 -1.26 -1.19 -1.02 -0.78 -0.57 -0.16 1.52 1.72 3.98 4.67 4.78 5.13 5.39 5.72
0.5 of the way from Γ to V: -1.56 -1.38 -1.25 -1.18 -0.97 -0.80 -0.56 -0.23 1.52 1.72 4.02 4.65 4.77 5.14 5.37 5.72
0.6 of the way from Γ to V: -1.52 -1.37 -1.25 -1.17 -0.93 -0.82 -0.55 -0.30 1.53 1.71 4.06 4.63 4.75 5.17 5.36 5.73
0.7 of the way from Γ to V: -1.47 -1.35 -1.25 -1.15 -0.89 -0.83 -0.55 -0.37 1.53 1.70 4.09 4.60 4.74 5.21 5.35 5.74
0.8 of the way from Γ to V: -1.45 -1.32 -1.25 -1.13 -0.90 -0.82 -0.56 -0.41 1.53 1.69 4.12 4.58 4.72 5.25 5.34 5.76
0.9 of the way from Γ to V: -1.44 -1.30 -1.25 -1.10 -0.93 -0.80 -0.58 -0.43 1.54 1.69 4.15 4.57 4.71 5.29 5.34 5.76
The density of states per eV and atom, smeared by 0.1 eV, against the energy in eV from the valence top. An orbital's share counts only what lies in the atoms' spheres. Energies with no states are left out. Columns: total, Cl p, Pd d, Sn s, Sn p.
-7.6: 0.10 0.01 0.00 0.03 0.00
-7.4: 0.63 0.08 0.01 0.17 0.00
-7.2: 0.63 0.08 0.01 0.17 0.00
-7.0: 0.08 0.01 0.00 0.02 0.00
-5.8: 0.02 0.00 0.00 0.00 0.00
-5.6: 0.29 0.07 0.06 0.00 0.00
-5.4: 0.54 0.14 0.11 0.00 0.01
-5.2: 0.45 0.12 0.08 0.00 0.01
-5.0: 0.30 0.08 0.05 0.00 0.01
-4.8: 0.49 0.12 0.08 0.00 0.03
-4.6: 0.68 0.17 0.08 0.00 0.05
-4.4: 1.11 0.30 0.10 0.00 0.08
-4.2: 1.07 0.30 0.10 0.00 0.08
-4.0: 1.12 0.33 0.11 0.00 0.07
-3.8: 1.06 0.33 0.09 0.00 0.05
-3.6: 1.02 0.33 0.08 0.00 0.04
-3.4: 0.95 0.31 0.07 0.00 0.03
-3.2: 0.58 0.19 0.04 0.00 0.01
-3.0: 0.94 0.31 0.07 0.00 0.02
-2.8: 0.94 0.32 0.08 0.00 0.01
-2.6: 1.13 0.40 0.08 0.00 0.01
-2.4: 1.35 0.48 0.11 0.00 0.01
-2.2: 1.65 0.58 0.17 0.00 0.01
-2.0: 1.58 0.54 0.22 0.00 0.02
-1.8: 1.37 0.43 0.27 0.01 0.02
-1.6: 1.14 0.30 0.35 0.01 0.02
-1.4: 1.13 0.17 0.61 0.00 0.01
-1.2: 1.13 0.15 0.65 0.00 0.01
-1.0: 0.77 0.11 0.44 0.00 0.00
-0.8: 0.66 0.10 0.36 0.00 0.00
-0.6: 0.75 0.12 0.38 0.01 0.01
-0.4: 0.35 0.05 0.18 0.00 0.00
-0.2: 0.29 0.03 0.18 0.00 0.00
0.0: 0.16 0.01 0.10 0.00 0.00
0.2: 0.02 0.00 0.01 0.00 0.00
1.2: 0.01 0.00 0.00 0.00 0.00
1.4: 0.29 0.06 0.11 0.03 0.00
1.6: 0.71 0.15 0.25 0.08 0.01
1.8: 0.39 0.08 0.13 0.04 0.00
2.0: 0.01 0.00 0.00 0.00 0.00
3.8: 0.09 0.01 0.00 0.00 0.01
4.0: 0.33 0.03 0.02 0.01 0.06
4.2: 0.29 0.03 0.02 0.01 0.05
4.4: 0.28 0.03 0.02 0.01 0.05
4.6: 0.58 0.07 0.03 0.02 0.12
4.8: 0.52 0.06 0.02 0.01 0.12
5.0: 0.38 0.04 0.01 0.01 0.10
5.2: 0.44 0.05 0.01 0.01 0.12
5.4: 0.49 0.05 0.01 0.00 0.15
5.6: 0.37 0.04 0.01 0.00 0.11
5.8: 0.48 0.05 0.01 0.00 0.15
6.0: 0.08 0.01 0.00 0.00 0.02
6.2: 0.10 0.01 0.00 0.00 0.01
6.4: 0.23 0.01 0.01 0.00 0.03
6.6: 0.40 0.02 0.01 0.00 0.04
6.8: 0.44 0.03 0.01 0.00 0.04
7.0: 0.41 0.03 0.01 0.00 0.03
7.2: 0.48 0.03 0.01 0.00 0.03
7.4: 0.52 0.03 0.01 0.00 0.04
7.6: 0.47 0.03 0.01 0.00 0.02
7.8: 0.48 0.02 0.00 0.00 0.02
8.0: 0.51 0.03 0.01 0.00 0.02
8.2: 0.48 0.02 0.01 0.00 0.01
8.4: 0.72 0.04 0.01 0.00 0.02
8.6: 0.71 0.03 0.01 0.00 0.02
8.8: 0.64 0.03 0.01 0.00 0.02
9.0: 0.82 0.04 0.01 0.00 0.02
9.2: 0.86 0.04 0.01 0.00 0.02
9.4: 0.86 0.05 0.01 0.00 0.02
9.6: 0.91 0.05 0.01 0.00 0.02
9.8: 0.80 0.05 0.01 0.00 0.02
10.0: 0.84 0.05 0.01 0.00 0.02
10.2: 0.91 0.05 0.01 0.00 0.02
10.4: 0.88 0.05 0.01 0.00 0.02
10.6: 0.75 0.04 0.01 0.00 0.01
10.8: 0.87 0.05 0.01 0.00 0.02
11.0: 0.80 0.04 0.01 0.00 0.01
11.2: 0.68 0.03 0.01 0.00 0.01
11.4: 0.67 0.03 0.01 0.00 0.01
11.6: 0.66 0.03 0.01 0.00 0.01

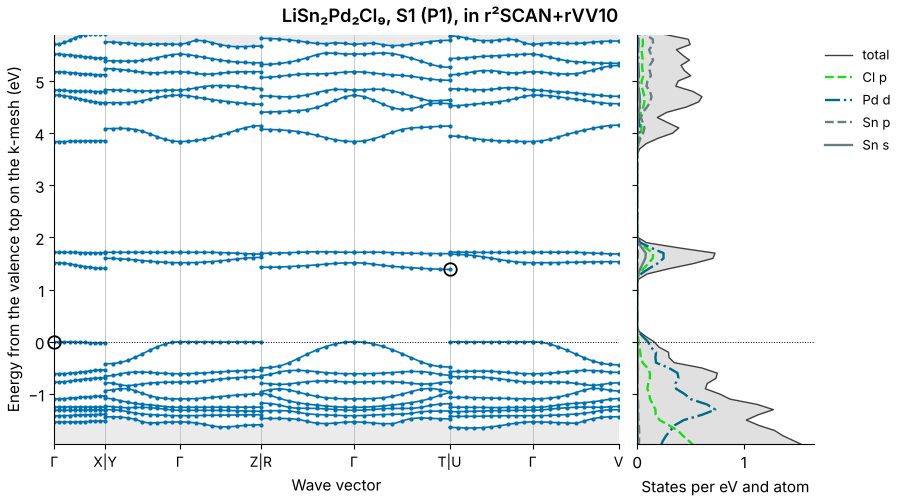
Bands and density of states of S1, in its cell of 14 atoms. The gap is 1.39 eV and indirect. The valence top lies at Γ with most weight on Pd d, and the conduction bottom at T with most on Pd d. Dots are calculated levels and lines join them in order of energy; only 16 bands round the valence top were kept, and any others lie in the grey areas. Rings mark the band edges.

S10, an ordered state, has 28 atoms in the cell that was calculated.
Its relaxation, from the learned potential's structure, with the volume in Å³/atom, the pressure in GPa, the largest force in eV/Å and the energy in meV/atom above the last step's:
26.634 +1.16 0.336 +2.56
27.170 +0.91 0.330 +2.59
26.844 +0.09 0.042 +0.05
26.863 +0.06 0.021 0.00
Relaxed:
P1; a 6.654, b 9.727, c 12.661, α 72.1, β 75.1, γ 82.0
Li 0.260 0.722 0.117
Li 0.275 0.750 0.630
Sn 0.781 0.879 0.039
Sn 0.378 0.358 0.292
Sn 0.763 0.896 0.551
Sn 0.212 0.336 0.794
Pd 0.773 0.135 0.402
Pd 0.269 0.110 0.405
Pd 0.791 0.144 0.937
Pd 0.289 0.126 0.954
Cl 0.167 0.858 0.451
Cl 0.266 0.584 0.325
Cl 0.322 0.415 0.106
Cl 0.639 0.687 0.010
Cl 0.592 0.042 0.308
Cl 0.748 0.382 0.262
Cl 0.370 0.949 0.127
Cl 0.967 0.181 0.061
Cl 0.855 0.766 0.220
Cl 0.138 0.817 0.944
Cl 0.312 0.556 0.805
Cl 0.844 0.400 0.806
Cl 0.670 0.683 0.528
Cl 0.600 0.087 0.830
Cl 0.337 0.363 0.599
Cl 0.404 0.950 0.655
Cl 0.964 0.203 0.504
Cl 0.891 0.809 0.719
Li has 5 Cl at 2.37–2.71 Å; Sn has 3 or 4 Cl at 2.34–2.74 Å; Pd has 3 Cl at 2.30–2.54 Å; Sn–Pd contacts of 2.49–2.51 Å.
By those neighbours, no two Li share an anion; no two Sn share an anion; the Pd polyhedra share corners with one another and form chains. All the bonds between cations and anions together form sheets.

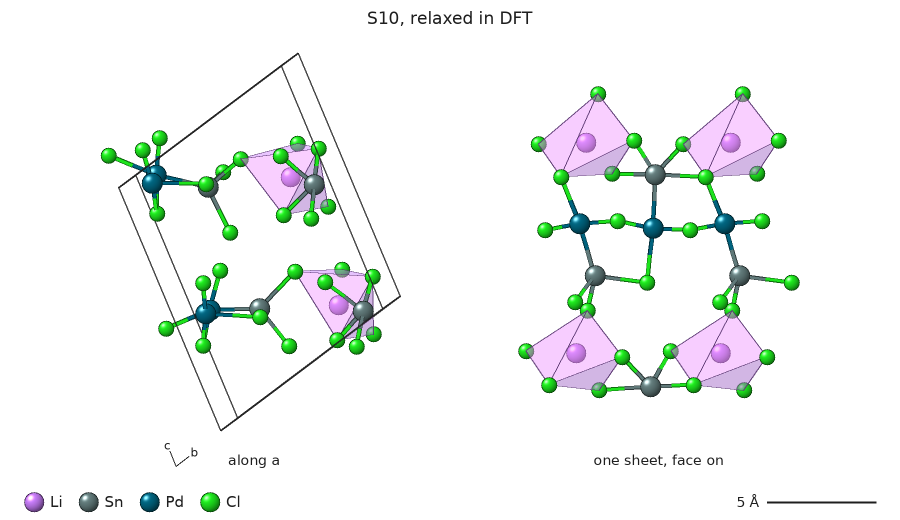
S10, relaxed in DFT, seen along a (left) and as one sheet, face on (right), with its conventional cell outlined. Polyhedra are drawn round Li.

Volume 26.86 Å³/atom. Energy +6.2 meV/atom above DFT's lowest, where the learned potential had +6.0 above its own lowest of these.
On the final k-mesh, 4×3×2, the largest force is 0.027 eV/Å.
The gap is 1.39 eV, and the smallest direct one 1.40 eV.
The valence top lies at Γ, and is 83% Pd d and 10% Cl p. Its inverse masses along x, y and z are 1.24, 0.09 and 0.01 per electron mass.
The conduction bottom lies at X, and is 52% Pd d, 28% Cl p and 15% Sn s. Its inverse masses along x, y and z are 0.01, 0.63 and 0.57 per electron mass.
The relaxation and the bands in r²SCAN+rVV10 took 10109 s on 16 CPU cores (Intel(R) Xeon(R) Processor).
In our DFT code, on that code's own k-mesh, r²SCAN without rVV10 gives a gap of 1.40 eV and the hybrid with 26.5% exact exchange 3.47 eV. That share is 1/ε∞, with ε∞ = 3.77 from r²SCAN's linear response for S1, since this one's own ε∞ wasn't calculated. Adding the shift gives 3.46 eV.
The bands nearest the valence top, in eV from it:
Γ: -1.12 -1.05 -0.73 -0.68 -0.59 -0.55 -0.01 0.00 1.53 1.65 1.77 1.79 3.95 4.07 4.61 4.73
X: -1.11 -1.03 -0.73 -0.63 -0.61 -0.53 -0.03 -0.01 1.39 1.65 1.77 1.81 3.89 4.05 4.56 4.71
Y: -0.96 -0.91 -0.79 -0.74 -0.66 -0.61 -0.48 -0.41 1.48 1.56 1.75 1.78 4.07 4.19 4.36 4.62
Z: -1.12 -1.06 -0.71 -0.68 -0.60 -0.56 -0.01 0.00 1.54 1.59 1.77 1.81 3.92 4.14 4.63 4.64
R: -0.96 -0.91 -0.80 -0.74 -0.64 -0.62 -0.45 -0.43 1.40 1.52 1.74 1.77 4.09 4.20 4.40 4.64
T: -0.96 -0.91 -0.80 -0.73 -0.65 -0.62 -0.45 -0.43 1.45 1.58 1.75 1.78 4.10 4.20 4.44 4.68
U: -1.11 -1.05 -0.73 -0.65 -0.59 -0.54 -0.02 -0.02 1.47 1.60 1.78 1.82 3.86 4.09 4.56 4.64
V: -0.95 -0.92 -0.79 -0.76 -0.63 -0.62 -0.48 -0.41 1.40 1.51 1.74 1.77 4.10 4.13 4.37 4.64
0.5 of the way from Γ to X: -1.11 -1.04 -0.71 -0.68 -0.60 -0.55 -0.01 -0.01 1.46 1.66 1.78 1.79 3.94 4.03 4.58 4.73
0.5 of the way from Y to Γ: -0.99 -0.95 -0.79 -0.75 -0.57 -0.53 -0.23 -0.23 1.53 1.58 1.76 1.78 4.10 4.17 4.45 4.60
0.5 of the way from Γ to Z: -1.12 -1.06 -0.72 -0.68 -0.60 -0.55 -0.01 0.00 1.54 1.62 1.77 1.80 3.93 4.11 4.62 4.69
0.5 of the way from R to Γ: -1.00 -0.95 -0.79 -0.75 -0.58 -0.53 -0.23 -0.23 1.47 1.58 1.78 1.80 4.13 4.23 4.38 4.58
0.5 of the way from Γ to T: -0.99 -0.95 -0.79 -0.75 -0.58 -0.52 -0.24 -0.22 1.48 1.61 1.77 1.79 4.14 4.22 4.40 4.58
0.5 of the way from U to Γ: -1.11 -1.05 -0.72 -0.67 -0.59 -0.55 -0.01 -0.01 1.51 1.61 1.78 1.80 3.91 4.08 4.58 4.67
0.5 of the way from Γ to V: -1.00 -0.96 -0.80 -0.75 -0.57 -0.54 -0.23 -0.22 1.47 1.58 1.78 1.79 4.11 4.17 4.41 4.62
The density of states per eV and atom, smeared by 0.1 eV, against the energy in eV from the valence top. An orbital's share counts only what lies in the atoms' spheres. Energies with no states are left out. Columns: total, Cl p, Pd d, Sn s, Sn p.
-7.6: 0.08 0.01 0.00 0.02 0.00
-7.4: 0.55 0.07 0.01 0.15 0.00
-7.2: 0.63 0.08 0.01 0.17 0.00
-7.0: 0.17 0.02 0.00 0.05 0.00
-5.8: 0.01 0.00 0.00 0.00 0.00
-5.6: 0.23 0.06 0.05 0.00 0.00
-5.4: 0.48 0.12 0.10 0.00 0.00
-5.2: 0.61 0.16 0.11 0.00 0.01
-5.0: 0.23 0.06 0.04 0.00 0.01
-4.8: 0.48 0.12 0.08 0.00 0.03
-4.6: 0.63 0.16 0.09 0.00 0.04
-4.4: 1.06 0.29 0.11 0.00 0.08
-4.2: 1.14 0.32 0.10 0.00 0.08
-4.0: 1.01 0.30 0.10 0.00 0.06
-3.8: 1.07 0.33 0.09 0.00 0.05
-3.6: 1.01 0.32 0.08 0.00 0.04
-3.4: 0.98 0.32 0.07 0.00 0.03
-3.2: 0.54 0.18 0.04 0.00 0.01
-3.0: 0.90 0.30 0.07 0.00 0.02
-2.8: 1.08 0.36 0.09 0.00 0.02
-2.6: 0.99 0.35 0.07 0.00 0.01
-2.4: 1.27 0.45 0.10 0.00 0.01
-2.2: 1.65 0.59 0.16 0.00 0.01
-2.0: 1.62 0.55 0.22 0.00 0.01
-1.8: 1.42 0.45 0.28 0.01 0.02
-1.6: 1.18 0.32 0.34 0.01 0.02
-1.4: 0.93 0.15 0.49 0.00 0.01
-1.2: 1.39 0.19 0.80 0.01 0.01
-1.0: 0.82 0.12 0.46 0.00 0.01
-0.8: 0.67 0.10 0.37 0.00 0.00
-0.6: 0.76 0.13 0.38 0.01 0.01
-0.4: 0.34 0.05 0.17 0.00 0.00
-0.2: 0.30 0.03 0.18 0.00 0.00
0.0: 0.16 0.01 0.10 0.00 0.00
0.2: 0.02 0.00 0.01 0.00 0.00
1.2: 0.01 0.00 0.01 0.00 0.00
1.4: 0.29 0.06 0.11 0.03 0.00
1.6: 0.50 0.10 0.18 0.05 0.00
1.8: 0.58 0.12 0.19 0.07 0.01
2.0: 0.05 0.01 0.02 0.01 0.00
3.8: 0.05 0.00 0.00 0.00 0.01
4.0: 0.27 0.03 0.01 0.00 0.05
4.2: 0.39 0.04 0.02 0.01 0.07
4.4: 0.28 0.03 0.01 0.01 0.06
4.6: 0.48 0.06 0.02 0.02 0.09
4.8: 0.49 0.06 0.02 0.02 0.11
5.0: 0.50 0.06 0.02 0.01 0.12
5.2: 0.51 0.06 0.02 0.01 0.13
5.4: 0.42 0.05 0.01 0.00 0.12
5.6: 0.37 0.04 0.01 0.00 0.11
5.8: 0.47 0.05 0.01 0.00 0.14
6.0: 0.16 0.01 0.00 0.00 0.04
6.2: 0.22 0.01 0.01 0.00 0.04
6.4: 0.25 0.02 0.01 0.00 0.04
6.6: 0.37 0.02 0.01 0.00 0.04
6.8: 0.38 0.02 0.01 0.00 0.03
7.0: 0.42 0.03 0.01 0.00 0.03
7.2: 0.38 0.02 0.01 0.00 0.02
7.4: 0.46 0.03 0.01 0.00 0.03
7.6: 0.47 0.03 0.00 0.00 0.02
7.8: 0.50 0.03 0.00 0.00 0.02
8.0: 0.55 0.03 0.01 0.00 0.02
8.2: 0.50 0.03 0.00 0.00 0.01
8.4: 0.53 0.03 0.01 0.00 0.01

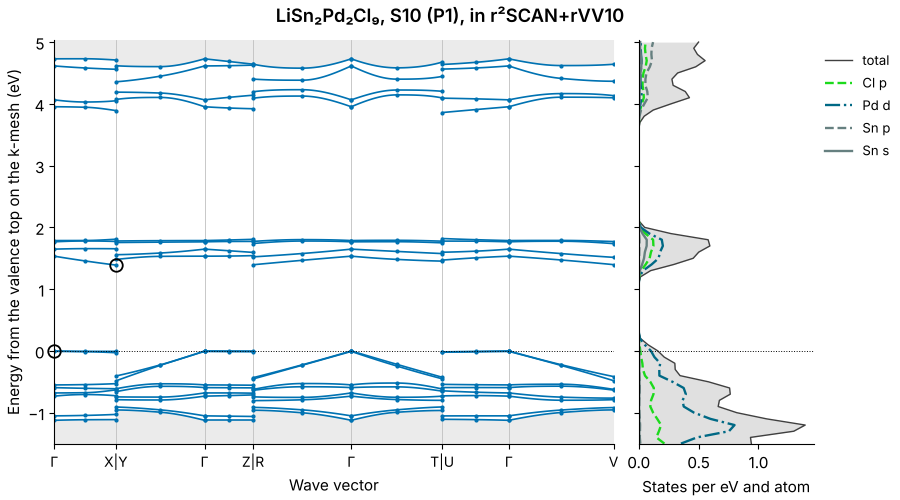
Bands and density of states of S10, in its cell of 28 atoms. The gap is 1.39 eV and indirect. The valence top lies at Γ with most weight on Pd d, and the conduction bottom at X with most on Pd d. Dots are calculated levels and lines join them in order of energy; only 16 bands round the valence top were kept, and any others lie in the grey areas. Rings mark the band edges.

S111, an ordered state, has 14 atoms in the cell that was calculated.
Relaxed:
C2; a 9.936, b 10.253, c 7.072, α 90.0, β 109.8, γ 90.0
Li 2a 0.500 0.137 0.000
Sn 4c 0.694 0.797 0.473
Pd 4c 0.077 0.980 0.781
Cl 2b 0.500 0.963 0.500
Cl 4c 0.410 0.705 0.207
Cl 4c 0.837 0.993 0.729
Cl 4c 0.322 0.969 0.838
Cl 4c 0.564 0.255 0.763
Li has 4 Cl at 2.32–2.46 Å; Sn has 5 Cl at 2.63–2.96 Å; Pd has 4 Cl at 2.29–2.33 Å.
By those neighbours, no two Li share an anion; the Sn polyhedra share faces with one another and form isolated groups; no two Pd share an anion. All the bonds between cations and anions together form a three-dimensional network.
Volume 24.20 Å³/atom. Energy +9.9 meV/atom above DFT's lowest, where the learned potential had +17.4 above its own lowest of these.
On the final k-mesh, 4×4×4, the largest force is 0.008 eV/Å.
The gap is 1.40 eV, and direct to within rounding.
The valence top lies at Y, and is 80% Pd d and 15% Cl p. Its inverse masses along x, y and z are 0.15, 0.02 and 0.42 per electron mass.
The conduction bottom lies at Y, and is 70% Pd d, 22% Cl p and 5% Cl s. Its inverse masses along x, y and z are 1.95, 1.52 and 0.34 per electron mass.
The relaxation and the bands in r²SCAN+rVV10 took 2136 s on 16 CPU cores (AMD EPYC).
In our DFT code, on that code's own k-mesh, r²SCAN without rVV10 gives a gap of 1.62 eV and the hybrid with 26.5% exact exchange 3.77 eV. That share is 1/ε∞, with ε∞ = 3.77 from r²SCAN's linear response for S1, since this one's own ε∞ wasn't calculated. Adding the shift gives 3.56 eV.

S157, an ordered state, has 14 atoms in the cell that was calculated.
Relaxed:
P1; a 6.734, b 6.765, c 9.297, α 104.6, β 92.3, γ 115.4
Li 0.009 0.552 0.151
Sn 0.693 0.895 0.815
Sn 0.167 0.222 0.355
Pd 0.525 0.764 0.032
Pd 0.411 0.327 0.163
Cl 0.024 0.261 0.931
Cl 0.257 0.404 0.616
Cl 0.999 0.840 0.364
Cl 0.537 0.017 0.649
Cl 0.424 0.681 0.272
Cl 0.840 0.270 0.299
Cl 0.669 0.502 0.998
Cl 0.306 0.948 0.029
Cl 0.872 0.697 0.683
Li has 5 Cl at 2.43–2.65 Å; Sn has 3 Cl at 2.33–2.45 Å; Pd has 3 Cl at 2.30–2.49 Å; Sn–Pd contacts of 2.50–2.52 Å.
By those neighbours, no two Li share an anion; no two Sn share an anion; the Pd polyhedra share corners and edges with one another and form chains. All the bonds between cations and anions together form sheets.
Volume 26.07 Å³/atom. Energy +19.4 meV/atom above DFT's lowest, where the learned potential had +19.1 above its own lowest of these.
On the final k-mesh, 4×4×3, the largest force is 0.013 eV/Å.
The gap is 1.55 eV, and the smallest direct one 1.65 eV.
The valence top lies at V_2, and is 76% Pd d and 17% Cl p. Its inverse masses along x, y and z are 0.13, 0.48 and 0.20 per electron mass.
The conduction bottom lies at Γ, and is 59% Pd d, 26% Cl p, 10% Sn s and 3% Cl s. Its inverse masses along x, y and z are 0.91, 0.12 and 0.62 per electron mass.
The relaxation and the bands in r²SCAN+rVV10 took 3174 s on 16 CPU cores (AMD EPYC).
In our DFT code, on that code's own k-mesh, r²SCAN without rVV10 gives a gap of 1.57 eV and the hybrid with 26.5% exact exchange 3.59 eV. That share is 1/ε∞, with ε∞ = 3.77 from r²SCAN's linear response for S1, since this one's own ε∞ wasn't calculated. Adding the shift gives 3.57 eV.

S2, an ordered state, has 56 atoms in the cell that was calculated.
Its relaxation, from the learned potential's structure, with the volume in Å³/atom, the pressure in GPa, the largest force in eV/Å and the energy in meV/atom above the last step's:
26.161 +1.18 0.347 +2.55
26.688 +0.90 0.334 +2.57
26.316 +0.13 0.038 +0.02
26.434 +0.05 0.033 0.00
Relaxed:
P1; a 9.751, b 12.511, c 13.338, α 73.8, β 80.2, γ 72.0
Li 0.798 0.217 0.103
Li 0.757 0.098 0.658
Li 0.749 0.590 0.159
Li 0.756 0.604 0.650
Sn 0.890 0.011 0.421
Sn 0.350 0.256 0.134
Sn 0.891 0.018 0.920
Sn 0.348 0.761 0.628
Sn 0.897 0.514 0.414
Sn 0.351 0.768 0.126
Sn 0.905 0.521 0.906
Sn 0.353 0.263 0.626
Pd 0.154 0.903 0.417
Pd 0.140 0.931 0.164
Pd 0.155 0.911 0.918
Pd 0.140 0.926 0.666
Pd 0.159 0.404 0.415
Pd 0.142 0.423 0.166
Pd 0.165 0.405 0.916
Pd 0.147 0.429 0.660
Cl 0.807 0.698 0.956
Cl 0.692 0.994 0.358
Cl 0.410 0.266 0.442
Cl 0.980 0.109 0.214
Cl 0.093 0.299 0.323
Cl 0.382 0.060 0.208
Cl 0.832 0.414 0.091
Cl 0.199 0.029 0.499
Cl 0.803 0.197 0.457
Cl 0.830 0.919 0.606
Cl 0.568 0.781 0.664
Cl 0.410 0.777 0.941
Cl 0.696 0.997 0.851
Cl 0.096 0.803 0.825
Cl 0.381 0.066 0.702
Cl 0.976 0.104 0.708
Cl 0.206 0.529 0.001
Cl 0.560 0.282 0.182
Cl 0.803 0.218 0.924
Cl 0.698 0.492 0.349
Cl 0.406 0.765 0.443
Cl 0.970 0.603 0.206
Cl 0.093 0.803 0.318
Cl 0.380 0.570 0.197
Cl 0.814 0.951 0.101
Cl 0.204 0.533 0.493
Cl 0.803 0.700 0.447
Cl 0.829 0.424 0.598
Cl 0.570 0.279 0.671
Cl 0.412 0.264 0.949
Cl 0.701 0.506 0.843
Cl 0.105 0.303 0.818
Cl 0.383 0.563 0.704
Cl 0.979 0.610 0.704
Cl 0.196 0.040 0.999
Cl 0.573 0.778 0.169
Li has 4 or 5 Cl at 2.34–2.72 Å; Sn has 3 or 4 Cl at 2.32–2.81 Å (uncounted ones from 2.81); Pd has 3 Cl at 2.31–2.54 Å; Sn–Pd contacts of 2.49–2.51 Å.
By those neighbours, the Li polyhedra share corners with one another and form isolated groups; no two Sn share an anion; the Pd polyhedra share corners with one another and form chains. All the bonds between cations and anions together form a three-dimensional network.

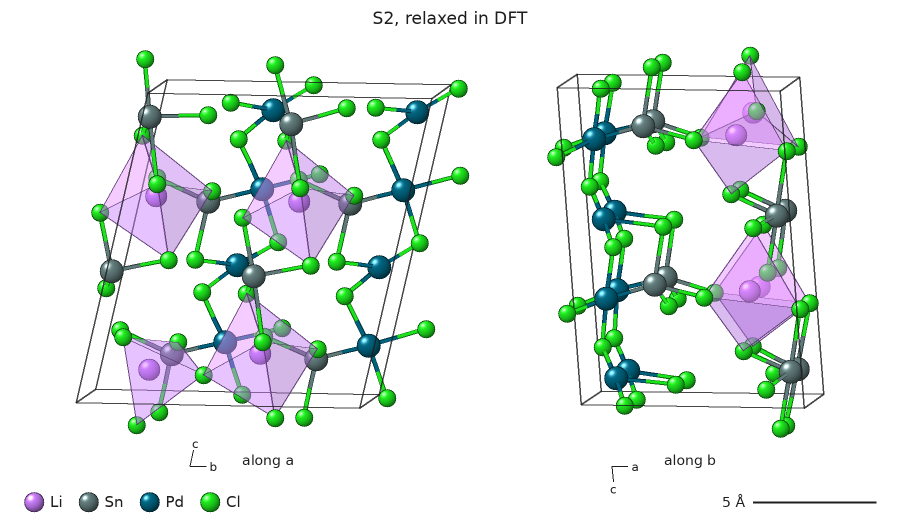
S2, relaxed in DFT, seen along a (left) and along b (right), with its conventional cell outlined. Polyhedra are drawn round Li.

Volume 26.43 Å³/atom. Energy +3.6 meV/atom above DFT's lowest, where the learned potential had +3.5 above its own lowest of these.
On the final k-mesh, 3×2×2, the largest force is 0.033 eV/Å.
The gap is 1.38 eV, and direct.
The valence top lies at k = (0.000, 0.000, 0.000) in the calculated cell's axes, and is 82% Pd d and 10% Cl p. Its inverse masses along x, y and z are 0.05, 0.07 and 1.06 per electron mass.
The conduction bottom lies at k = (0.000, 0.000, 0.000) in the calculated cell's axes, and is 53% Pd d, 27% Cl p and 15% Sn s. Its inverse masses along x, y and z are 0.17, 0.29 and 0.74 per electron mass.
The relaxation and the bands in r²SCAN+rVV10 took 19494 s on 16 CPU cores (Intel(R) Xeon(R) Processor).
In our DFT code, on that code's own k-mesh, r²SCAN without rVV10 gives a gap of 1.38 eV and the hybrid with 26.5% exact exchange 3.47 eV. That share is 1/ε∞, with ε∞ = 3.77 from r²SCAN's linear response for S1, since this one's own ε∞ wasn't calculated. Adding the shift gives 3.46 eV.
The density of states per eV and atom, smeared by 0.1 eV, against the energy in eV from the valence top. An orbital's share counts only what lies in the atoms' spheres. Energies with no states are left out. Columns: total, Cl p, Pd d, Sn s, Sn p.
-7.6: 0.14 0.02 0.00 0.04 0.00
-7.4: 0.64 0.08 0.01 0.18 0.00
-7.2: 0.46 0.06 0.01 0.12 0.00
-7.0: 0.19 0.02 0.00 0.05 0.00
-6.8: 0.01 0.00 0.00 0.00 0.00
-5.8: 0.05 0.01 0.01 0.00 0.00
-5.6: 0.31 0.08 0.07 0.00 0.00
-5.4: 0.49 0.13 0.10 0.00 0.01
-5.2: 0.43 0.11 0.08 0.00 0.01
-5.0: 0.34 0.09 0.06 0.00 0.01
-4.8: 0.46 0.11 0.07 0.00 0.03
-4.6: 0.72 0.18 0.09 0.00 0.05
-4.4: 1.08 0.29 0.11 0.00 0.08
-4.2: 1.07 0.30 0.10 0.00 0.07
-4.0: 1.14 0.34 0.11 0.00 0.07
-3.8: 1.07 0.33 0.09 0.00 0.05
-3.6: 0.99 0.32 0.08 0.00 0.04
-3.4: 0.86 0.28 0.06 0.00 0.03
-3.2: 0.65 0.21 0.05 0.00 0.01
-3.0: 0.95 0.32 0.07 0.00 0.02
-2.8: 1.02 0.35 0.08 0.00 0.01
-2.6: 1.14 0.40 0.09 0.00 0.01
-2.4: 1.35 0.48 0.11 0.00 0.01
-2.2: 1.58 0.56 0.16 0.00 0.01
-2.0: 1.45 0.49 0.21 0.00 0.01
-1.8: 1.28 0.38 0.29 0.01 0.02
-1.6: 1.20 0.31 0.37 0.01 0.02
-1.4: 1.28 0.24 0.61 0.00 0.01
-1.2: 1.11 0.16 0.63 0.00 0.01
-1.0: 0.77 0.11 0.44 0.00 0.00
-0.8: 0.65 0.10 0.35 0.00 0.00
-0.6: 0.73 0.12 0.37 0.01 0.01
-0.4: 0.42 0.06 0.22 0.00 0.01
-0.2: 0.28 0.03 0.17 0.00 0.00
0.0: 0.13 0.01 0.09 0.00 0.00
0.2: 0.01 0.00 0.01 0.00 0.00
1.2: 0.02 0.00 0.01 0.00 0.00
1.4: 0.34 0.07 0.12 0.03 0.00
1.6: 0.67 0.14 0.23 0.07 0.01
1.8: 0.37 0.08 0.13 0.04 0.00
2.0: 0.02 0.00 0.01 0.00 0.00
3.8: 0.09 0.01 0.00 0.00 0.01
4.0: 0.32 0.03 0.02 0.01 0.05
4.2: 0.31 0.03 0.02 0.01 0.06
4.4: 0.32 0.04 0.02 0.01 0.06
4.6: 0.57 0.07 0.02 0.02 0.12
4.8: 0.47 0.05 0.02 0.01 0.11
5.0: 0.38 0.04 0.01 0.01 0.10
5.2: 0.51 0.06 0.01 0.01 0.13
5.4: 0.51 0.06 0.01 0.00 0.15
5.6: 0.35 0.04 0.01 0.00 0.11
5.8: 0.38 0.04 0.01 0.00 0.11
6.0: 0.12 0.01 0.00 0.00 0.03
6.2: 0.11 0.01 0.00 0.00 0.01
6.4: 0.26 0.02 0.01 0.00 0.03
6.6: 0.41 0.02 0.01 0.00 0.04
6.8: 0.43 0.03 0.01 0.00 0.04
7.0: 0.41 0.03 0.01 0.00 0.03
7.2: 0.50 0.03 0.01 0.00 0.03
7.4: 0.49 0.03 0.01 0.00 0.03
7.6: 0.51 0.03 0.01 0.00 0.02
7.8: 0.49 0.03 0.00 0.00 0.02
8.0: 0.45 0.02 0.00 0.00 0.01

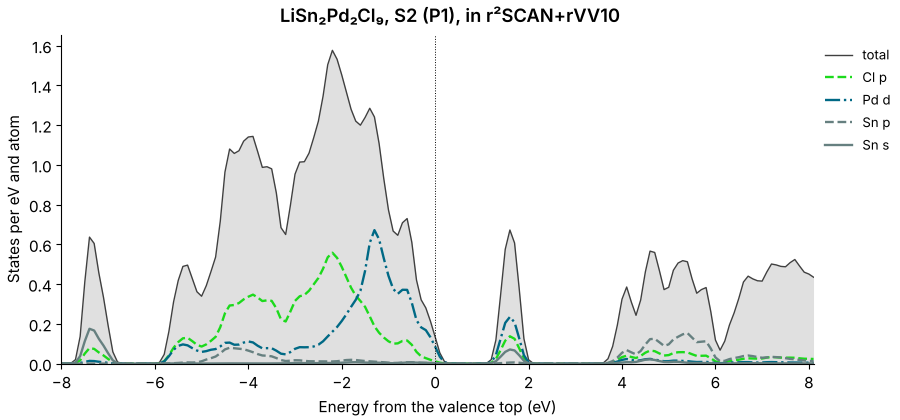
Density of states of S2, smeared by 0.1 eV. The gap on the k-mesh is 1.38 eV. The valence top has most weight on Pd d, and the conduction bottom on Pd d. No bands along a path were calculated for this cell of 56 atoms.

S3, an ordered state, has 28 atoms in the cell that was calculated.
Its relaxation, from the learned potential's structure, with the volume in Å³/atom, the pressure in GPa, the largest force in eV/Å and the energy in meV/atom above the last step's:
26.466 +1.19 0.353 +2.60
26.999 +0.95 0.341 +2.63
26.584 +0.14 0.038 0.00
Relaxed:
P1; a 6.402, b 6.510, c 18.490, α 86.8, β 89.3, γ 75.4
Li 0.652 0.296 0.363
Li 0.268 0.190 0.891
Sn 0.572 0.815 0.441
Sn 0.858 0.217 0.180
Sn 0.794 0.927 0.945
Sn 0.274 0.269 0.669
Pd 0.936 0.868 0.072
Pd 0.934 0.374 0.059
Pd 0.471 0.832 0.572
Pd 0.504 0.330 0.564
Cl 0.347 0.178 0.412
Cl 0.959 0.364 0.284
Cl 0.056 0.850 0.202
Cl 0.436 0.675 0.342
Cl 0.679 0.676 0.092
Cl 0.509 0.210 0.219
Cl 0.777 0.409 0.476
Cl 0.188 0.057 0.036
Cl 0.882 0.900 0.390
Cl 0.560 0.281 0.961
Cl 0.398 0.356 0.782
Cl 0.307 0.894 0.697
Cl 0.512 0.820 0.889
Cl 0.236 0.638 0.537
Cl 0.904 0.421 0.681
Cl 0.022 0.519 0.940
Cl 0.739 0.003 0.596
Cl 0.979 0.032 0.844
Li has 5 or 6 Cl at 2.42–2.86 Å (uncounted ones from 2.96); Sn has 3 or 4 Cl at 2.34–2.69 Å; Pd has 3 Cl at 2.31–2.53 Å; Sn–Pd contacts of 2.50–2.51 Å.
By those neighbours, no two Li share an anion; no two Sn share an anion; the Pd polyhedra share corners with one another and form chains. All the bonds between cations and anions together form a three-dimensional network.

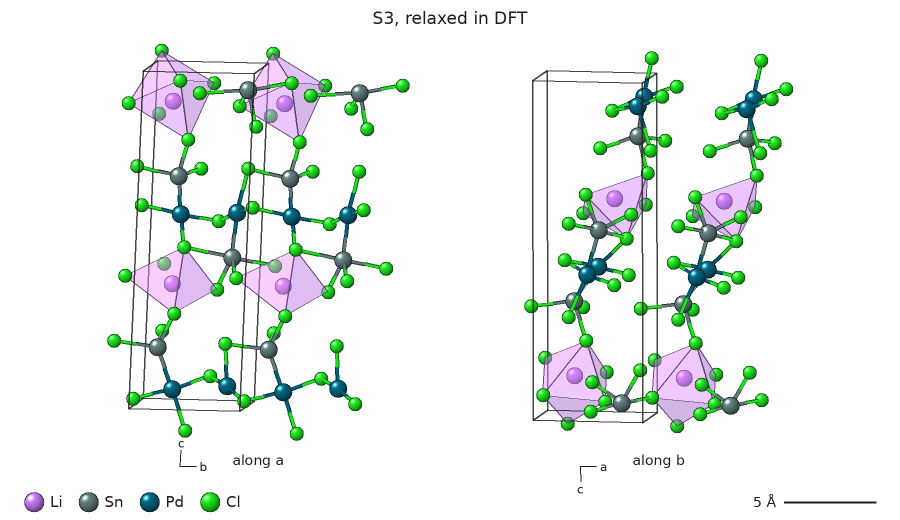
S3, relaxed in DFT, seen along a (left) and along b (right), with its conventional cell outlined. Polyhedra are drawn round Li.

Volume 26.58 Å³/atom. Energy +2.8 meV/atom above DFT's lowest, where the learned potential had +3.6 above its own lowest of these.
On the final k-mesh, 4×4×2, the largest force is 0.041 eV/Å.
The gap is 1.11 eV, and the smallest direct one 1.12 eV.
The valence top lies at X, and is 84% Pd d and 10% Cl p. Its inverse masses along x, y and z are 0.16, 1.30 and 0.01 per electron mass.
The conduction bottom lies at Γ, and is 53% Pd d, 28% Cl p, 14% Sn s and 3% Cl s. Its inverse masses along x, y and z are 0.45, 0.32 and 0.51 per electron mass.
The relaxation and the bands in r²SCAN+rVV10 took 9044 s on 16 CPU cores (Intel(R) Xeon(R) Processor).
In our DFT code, on that code's own k-mesh, r²SCAN without rVV10 gives a gap of 1.12 eV and the hybrid with 26.5% exact exchange 3.18 eV. That share is 1/ε∞, with ε∞ = 3.77 from r²SCAN's linear response for S1, since this one's own ε∞ wasn't calculated. Adding the shift gives 3.17 eV.
The bands nearest the valence top, in eV from it:
Γ: -1.32 -1.16 -1.14 -1.00 -0.79 -0.67 -0.39 -0.01 1.11 1.27 1.38 1.67 3.47 3.74 4.30 4.49
X: -1.30 -1.17 -1.11 -0.91 -0.75 -0.65 -0.38 0.00 1.29 1.38 1.50 1.66 3.47 3.93 4.28 4.31
Y: -1.32 -1.16 -1.14 -0.99 -0.80 -0.68 -0.39 -0.01 1.14 1.27 1.37 1.66 3.45 3.75 4.30 4.50
Z: -1.21 -1.15 -1.03 -0.96 -0.88 -0.82 -0.71 -0.48 1.23 1.34 1.44 1.68 3.69 3.97 4.29 4.41
R_2: -1.13 -1.07 -1.04 -1.00 -0.91 -0.87 -0.70 -0.55 1.13 1.30 1.31 1.65 3.76 3.89 4.04 4.43
T_2: -1.22 -1.15 -1.03 -0.96 -0.88 -0.83 -0.72 -0.48 1.24 1.35 1.44 1.67 3.69 3.96 4.29 4.40
U_2: -1.13 -1.07 -1.04 -1.00 -0.91 -0.87 -0.69 -0.55 1.13 1.30 1.31 1.65 3.77 3.90 4.04 4.41
V_2: -1.30 -1.17 -1.11 -0.91 -0.75 -0.65 -0.38 0.00 1.30 1.37 1.50 1.66 3.45 3.96 4.29 4.37
0.5 of the way from Γ to X: -1.31 -1.18 -1.13 -0.95 -0.77 -0.66 -0.39 -0.01 1.21 1.33 1.43 1.67 3.47 3.81 4.28 4.42
0.5 of the way from Y to Γ: -1.32 -1.16 -1.14 -0.99 -0.80 -0.68 -0.39 -0.01 1.12 1.27 1.38 1.66 3.46 3.75 4.30 4.49
0.5 of the way from Γ to Z: -1.27 -1.17 -1.05 -0.95 -0.87 -0.65 -0.63 -0.27 1.17 1.31 1.40 1.68 3.67 3.92 4.17 4.48
0.5 of the way from R_2 to Γ: -1.27 -1.20 -1.07 -1.00 -0.85 -0.64 -0.60 -0.27 1.14 1.29 1.33 1.67 3.66 3.88 4.12 4.38
0.5 of the way from Γ to T_2: -1.27 -1.17 -1.05 -0.95 -0.87 -0.65 -0.63 -0.27 1.18 1.31 1.40 1.67 3.67 3.92 4.17 4.47
0.5 of the way from U_2 to Γ: -1.27 -1.20 -1.07 -1.00 -0.85 -0.63 -0.61 -0.27 1.14 1.29 1.33 1.67 3.66 3.88 4.12 4.38
0.5 of the way from Γ to V_2: -1.31 -1.17 -1.13 -0.95 -0.77 -0.66 -0.38 -0.01 1.22 1.33 1.43 1.67 3.46 3.82 4.28 4.44
The density of states per eV and atom, smeared by 0.1 eV, against the energy in eV from the valence top. An orbital's share counts only what lies in the atoms' spheres. Energies with no states are left out. Columns: total, Cl p, Pd d, Sn s, Sn p.
-8.0: 0.01 0.00 0.00 0.00 0.00
-7.8: 0.30 0.04 0.01 0.08 0.00
-7.6: 0.57 0.07 0.01 0.15 0.00
-7.4: 0.41 0.05 0.01 0.11 0.00
-7.2: 0.13 0.02 0.00 0.04 0.00
-6.0: 0.11 0.03 0.02 0.00 0.00
-5.8: 0.31 0.08 0.06 0.00 0.00
-5.6: 0.40 0.10 0.08 0.00 0.00
-5.4: 0.42 0.11 0.08 0.00 0.01
-5.2: 0.52 0.13 0.09 0.00 0.02
-5.0: 0.57 0.15 0.07 0.00 0.04
-4.8: 0.81 0.21 0.10 0.00 0.06
-4.6: 0.96 0.26 0.10 0.00 0.07
-4.4: 0.99 0.28 0.09 0.00 0.07
-4.2: 1.07 0.32 0.10 0.00 0.07
-4.0: 1.06 0.33 0.10 0.00 0.05
-3.8: 0.89 0.29 0.07 0.00 0.03
-3.6: 0.90 0.29 0.07 0.00 0.02
-3.4: 0.75 0.24 0.06 0.00 0.02
-3.2: 0.89 0.29 0.07 0.00 0.01
-3.0: 0.99 0.33 0.08 0.00 0.01
-2.8: 1.09 0.37 0.11 0.00 0.01
-2.6: 1.47 0.51 0.15 0.00 0.01
-2.4: 1.66 0.59 0.17 0.00 0.01
-2.2: 1.51 0.52 0.21 0.00 0.01
-2.0: 1.37 0.41 0.32 0.01 0.01
-1.8: 1.37 0.32 0.51 0.01 0.02
-1.6: 0.92 0.17 0.44 0.00 0.01
-1.4: 1.04 0.15 0.59 0.00 0.01
-1.2: 0.83 0.13 0.46 0.00 0.01
-1.0: 0.68 0.10 0.37 0.00 0.01
-0.8: 0.55 0.09 0.28 0.00 0.00
-0.6: 0.46 0.07 0.23 0.00 0.01
-0.4: 0.19 0.02 0.11 0.00 0.00
-0.2: 0.14 0.01 0.08 0.00 0.00
0.0: 0.08 0.01 0.05 0.00 0.00
0.2: 0.01 0.00 0.01 0.00 0.00
1.0: 0.05 0.01 0.02 0.01 0.00
1.2: 0.43 0.09 0.15 0.04 0.00
1.4: 0.53 0.11 0.18 0.06 0.00
1.6: 0.30 0.06 0.10 0.03 0.00
1.8: 0.11 0.02 0.04 0.01 0.00
3.4: 0.06 0.01 0.00 0.00 0.01
3.6: 0.17 0.02 0.01 0.00 0.03
3.8: 0.25 0.03 0.02 0.00 0.04
4.0: 0.27 0.03 0.02 0.01 0.05
4.2: 0.31 0.04 0.01 0.02 0.05
4.4: 0.51 0.06 0.02 0.02 0.11
4.6: 0.51 0.06 0.02 0.02 0.11
4.8: 0.42 0.05 0.01 0.01 0.10
5.0: 0.42 0.05 0.01 0.01 0.12
5.2: 0.45 0.05 0.01 0.00 0.13
5.4: 0.42 0.04 0.01 0.00 0.12
5.6: 0.29 0.03 0.01 0.00 0.09
5.8: 0.32 0.03 0.01 0.00 0.09
6.0: 0.17 0.01 0.01 0.00 0.03
6.2: 0.16 0.01 0.01 0.00 0.02
6.4: 0.19 0.01 0.00 0.00 0.02
6.6: 0.35 0.02 0.01 0.00 0.03
6.8: 0.36 0.02 0.00 0.00 0.02
7.0: 0.49 0.03 0.01 0.00 0.03
7.2: 0.49 0.03 0.01 0.00 0.03
7.4: 0.39 0.02 0.00 0.00 0.02
7.6: 0.48 0.02 0.00 0.00 0.02
7.8: 0.54 0.03 0.01 0.00 0.02
8.0: 0.54 0.03 0.01 0.00 0.02
8.2: 0.56 0.03 0.01 0.00 0.02

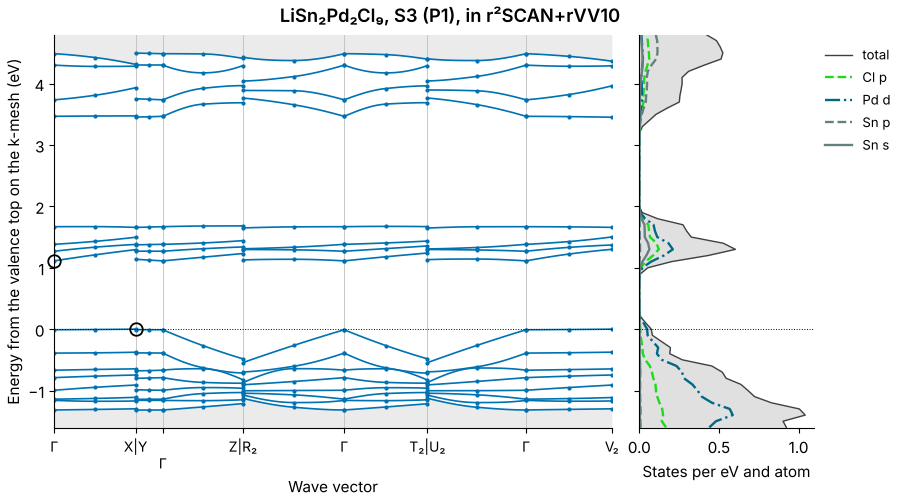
Bands and density of states of S3, in its cell of 28 atoms. The gap is 1.11 eV and indirect. The valence top lies at X with most weight on Pd d, and the conduction bottom at Γ with most on Pd d. Dots are calculated levels and lines join them in order of energy; only 16 bands round the valence top were kept, and any others lie in the grey areas. Rings mark the band edges.

S4, an ordered state, has 42 atoms in the cell that was calculated.
Its relaxation, from the learned potential's structure, with the volume in Å³/atom, the pressure in GPa, the largest force in eV/Å and the energy in meV/atom above the last step's:
26.257 +1.18 0.344 +2.61
26.785 +0.92 0.331 +2.70
26.353 +0.14 0.069 +0.05
26.569 +0.10 0.045 +0.06
26.620 0.00 0.042 +0.06
26.468 +0.08 0.045 +0.01
26.427 +0.06 0.017 -0.02
26.204 +0.11 0.116 +0.50
26.425 +0.07 0.038 0.00
Relaxed:
P1; a 6.357, b 6.634, c 27.814, α 83.3, β 84.4, γ 72.7
Li 0.506 0.256 0.250
Li 0.842 0.275 0.584
Li 0.101 0.338 0.909
Sn 0.402 0.767 0.300
Sn 0.905 0.414 0.116
Sn 0.726 0.795 0.633
Sn 0.044 0.198 0.451
Sn 0.006 0.819 0.962
Sn 0.373 0.226 0.785
Pd 0.833 0.820 0.047
Pd 0.840 0.317 0.036
Pd 0.269 0.770 0.388
Pd 0.305 0.265 0.382
Pd 0.595 0.798 0.720
Pd 0.630 0.293 0.715
Cl 0.190 0.136 0.276
Cl 0.703 0.768 0.136
Cl 0.812 0.208 0.186
Cl 0.298 0.637 0.233
Cl 0.595 0.652 0.022
Cl 0.272 0.384 0.130
Cl 0.604 0.345 0.325
Cl 0.087 0.993 0.061
Cl 0.738 0.827 0.269
Cl 0.517 0.166 0.610
Cl 0.145 0.288 0.524
Cl 0.079 0.825 0.472
Cl 0.622 0.665 0.566
Cl 0.042 0.586 0.366
Cl 0.660 0.345 0.461
Cl 0.930 0.374 0.659
Cl 0.534 0.929 0.403
Cl 0.061 0.858 0.602
Cl 0.785 0.229 0.954
Cl 0.458 0.332 0.857
Cl 0.413 0.852 0.805
Cl 0.875 0.742 0.891
Cl 0.366 0.614 0.699
Cl 0.987 0.361 0.797
Cl 0.235 0.447 0.976
Cl 0.860 0.957 0.735
Cl 0.305 0.942 0.927
Li has 5 Cl at 2.39–2.80 Å; Sn has 3 or 4 Cl at 2.34–2.75 Å; Pd has 3 Cl at 2.31–2.55 Å; Sn–Pd contacts of 2.50–2.51 Å.
By those neighbours, no two Li share an anion; no two Sn share an anion; the Pd polyhedra share corners with one another and form chains. All the bonds between cations and anions together form sheets.

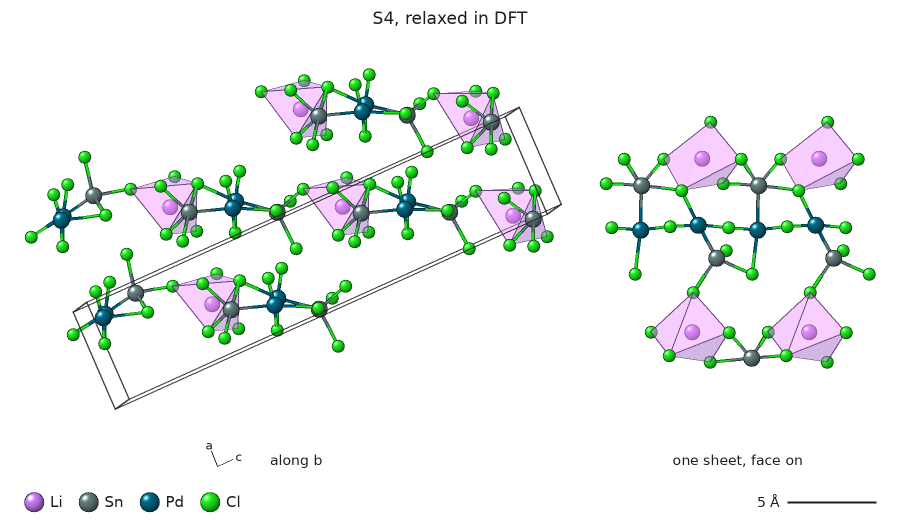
S4, relaxed in DFT, seen along b (left) and as one sheet, face on (right), with its conventional cell outlined. Polyhedra are drawn round Li.

Volume 26.43 Å³/atom. Energy +4.0 meV/atom above DFT's lowest, where the learned potential had +4.2 above its own lowest of these.
On the final k-mesh, 4×4×1, the largest force is 0.040 eV/Å.
The gap is 1.31 eV, and the smallest direct one 1.38 eV.
The valence top lies at k = (0.500, 0.000, 0.000) in the calculated cell's axes, and is 81% Pd d and 11% Cl p. Its inverse masses along x, y and z are 0.26, 1.09 and 0.00 per electron mass.
The conduction bottom lies at k = (0.500, 0.500, 0.000) in the calculated cell's axes, and is 53% Pd d, 27% Cl p and 15% Sn s. Its inverse masses along x, y and z are 0.15, 0.71 and -0.01 per electron mass.
The relaxation and the bands in r²SCAN+rVV10 took 16208 s on 16 CPU cores (AMD EPYC).
In our DFT code, on that code's own k-mesh, r²SCAN without rVV10 gives a gap of 1.33 eV and the hybrid with 26.5% exact exchange 3.41 eV. That share is 1/ε∞, with ε∞ = 3.77 from r²SCAN's linear response for S1, since this one's own ε∞ wasn't calculated. Adding the shift gives 3.39 eV.
The density of states per eV and atom, smeared by 0.1 eV, against the energy in eV from the valence top. An orbital's share counts only what lies in the atoms' spheres. Energies with no states are left out. Columns: total, Cl p, Pd d, Sn s, Sn p.
-7.6: 0.21 0.03 0.00 0.06 0.00
-7.4: 0.65 0.08 0.01 0.18 0.00
-7.2: 0.52 0.06 0.01 0.14 0.00
-7.0: 0.04 0.00 0.00 0.01 0.00
-5.8: 0.04 0.01 0.01 0.00 0.00
-5.6: 0.32 0.08 0.07 0.00 0.00
-5.4: 0.50 0.13 0.10 0.00 0.01
-5.2: 0.46 0.12 0.08 0.00 0.01
-5.0: 0.33 0.08 0.06 0.00 0.01
-4.8: 0.54 0.13 0.08 0.00 0.03
-4.6: 0.82 0.21 0.09 0.00 0.06
-4.4: 1.03 0.28 0.09 0.00 0.08
-4.2: 1.08 0.30 0.11 0.00 0.08
-4.0: 1.06 0.31 0.10 0.00 0.06
-3.8: 1.08 0.34 0.09 0.00 0.04
-3.6: 1.04 0.33 0.08 0.00 0.04
-3.4: 0.82 0.27 0.06 0.00 0.02
-3.2: 0.64 0.21 0.05 0.00 0.01
-3.0: 0.86 0.29 0.07 0.00 0.02
-2.8: 0.99 0.34 0.08 0.00 0.01
-2.6: 1.24 0.44 0.09 0.00 0.01
-2.4: 1.42 0.50 0.12 0.00 0.01
-2.2: 1.66 0.59 0.18 0.00 0.01
-2.0: 1.61 0.56 0.21 0.00 0.01
-1.8: 1.30 0.40 0.27 0.01 0.02
-1.6: 1.03 0.23 0.41 0.01 0.01
-1.4: 1.30 0.19 0.72 0.01 0.01
-1.2: 0.99 0.14 0.57 0.00 0.01
-1.0: 0.69 0.10 0.39 0.00 0.00
-0.8: 0.64 0.10 0.34 0.00 0.00
-0.6: 0.66 0.11 0.33 0.01 0.01
-0.4: 0.42 0.06 0.22 0.00 0.00
-0.2: 0.27 0.03 0.16 0.00 0.00
0.0: 0.12 0.01 0.08 0.00 0.00
0.2: 0.01 0.00 0.00 0.00 0.00
1.2: 0.04 0.01 0.01 0.00 0.00
1.4: 0.33 0.07 0.12 0.03 0.00
1.6: 0.72 0.15 0.25 0.08 0.01
1.8: 0.33 0.07 0.11 0.04 0.00
2.0: 0.01 0.00 0.00 0.00 0.00
3.6: 0.01 0.00 0.00 0.00 0.00
3.8: 0.11 0.01 0.00 0.00 0.02
4.0: 0.35 0.04 0.02 0.01 0.06
4.2: 0.28 0.03 0.02 0.01 0.05
4.4: 0.36 0.04 0.02 0.02 0.07
4.6: 0.59 0.07 0.02 0.02 0.12
4.8: 0.43 0.05 0.01 0.01 0.10
5.0: 0.50 0.06 0.02 0.01 0.12
5.2: 0.37 0.04 0.01 0.01 0.10
5.4: 0.43 0.05 0.01 0.00 0.13
5.6: 0.49 0.05 0.01 0.00 0.14
5.8: 0.35 0.04 0.01 0.00 0.10
6.0: 0.11 0.01 0.00 0.00 0.03
6.2: 0.20 0.01 0.01 0.00 0.03
6.4: 0.23 0.02 0.01 0.00 0.03
6.6: 0.29 0.02 0.01 0.00 0.03
6.8: 0.39 0.02 0.00 0.00 0.03
7.0: 0.44 0.03 0.01 0.00 0.03
7.2: 0.50 0.03 0.01 0.00 0.03
7.4: 0.48 0.03 0.01 0.00 0.03
7.6: 0.47 0.03 0.00 0.00 0.02
7.8: 0.49 0.03 0.00 0.00 0.02
8.0: 0.47 0.02 0.00 0.00 0.02
8.2: 0.47 0.02 0.01 0.00 0.02

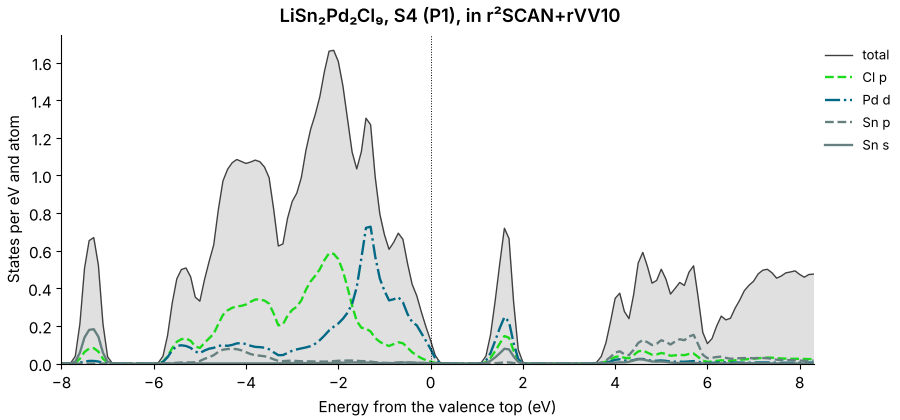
Density of states of S4, smeared by 0.1 eV. The gap on the k-mesh is 1.31 eV. The valence top has most weight on Pd d, and the conduction bottom on Pd d. No bands along a path were calculated for this cell of 42 atoms.

S44, an ordered state, has 14 atoms in the cell that was calculated.
Relaxed:
P1; a 6.351, b 6.977, c 8.917, α 74.4, β 73.4, γ 71.1
Li 0.930 0.344 0.767
Sn 0.052 0.833 0.868
Sn 0.796 0.737 0.293
Pd 0.179 0.617 0.117
Pd 0.686 0.296 0.187
Cl 0.695 0.074 0.844
Cl 0.711 0.504 0.537
Cl 0.804 0.035 0.395
Cl 0.097 0.632 0.675
Cl 0.318 0.388 0.340
Cl 0.428 0.887 0.250
Cl 0.573 0.549 0.973
Cl 0.044 0.221 0.031
Cl 0.269 0.050 0.682
Li has 6 Cl at 2.41–2.74 Å; Sn has 3 Cl at 2.33–2.50 Å; Pd has 2 or 4 Cl at 2.28–2.42 Å; Sn–Pd contacts of 2.51 Å.
By those neighbours, no two Li share an anion; no two Sn share an anion; the Pd polyhedra share edges with one another and form isolated groups. All the bonds between cations and anions together form sheets.
Volume 25.10 Å³/atom. Energy +9.8 meV/atom above DFT's lowest, where the learned potential had +10.6 above its own lowest of these.
On the final k-mesh, 4×4×3, the largest force is 0.013 eV/Å.
The gap is 1.58 eV, and the smallest direct one 1.68 eV.
The valence top lies at T, and is 71% Pd d and 22% Cl p. Its inverse masses along x, y and z are 0.36, 0.51 and 0.21 per electron mass.
The conduction bottom lies at X, and is 58% Pd d, 25% Cl p, 11% Sn s and 4% Cl s. Its inverse masses along x, y and z are 0.03, 0.12 and 1.57 per electron mass.
The relaxation and the bands in r²SCAN+rVV10 took 2705 s on 16 CPU cores (Intel(R) Xeon(R) Processor).
In our DFT code, on that code's own k-mesh, r²SCAN without rVV10 gives a gap of 1.63 eV and the hybrid with 26.5% exact exchange 3.78 eV. That share is 1/ε∞, with ε∞ = 3.77 from r²SCAN's linear response for S1, since this one's own ε∞ wasn't calculated. Adding the shift gives 3.73 eV.

S5, an ordered state, has 42 atoms in the cell that was calculated.
Its relaxation, from the learned potential's structure, with the volume in Å³/atom, the pressure in GPa, the largest force in eV/Å and the energy in meV/atom above the last step's:
26.458 +1.19 0.343 +2.48
26.991 +0.91 0.334 +2.34
26.761 +0.13 0.029 +0.01
26.875 +0.04 0.019 0.00
Relaxed:
P1; a 6.265, b 6.598, c 28.477, α 93.2, β 96.0, γ 104.6
Li 0.239 0.393 0.748
Li 0.634 0.261 0.420
Li 0.963 0.276 0.086
Sn 0.244 0.904 0.698
Sn 0.257 0.223 0.890
Sn 0.681 0.777 0.367
Sn 0.174 0.253 0.534
Sn 0.036 0.791 0.039
Sn 0.893 0.211 0.219
Pd 0.099 0.798 0.954
Pd 0.063 0.294 0.959
Pd 0.275 0.906 0.611
Pd 0.294 0.417 0.617
Pd 0.732 0.783 0.281
Pd 0.702 0.283 0.288
Cl 0.499 0.134 0.756
Cl 0.057 0.280 0.818
Cl 0.233 0.853 0.873
Cl 0.025 0.669 0.745
Cl 0.343 0.601 0.976
Cl 0.622 0.392 0.879
Cl 0.472 0.609 0.695
Cl 0.818 0.967 0.937
Cl 0.985 0.131 0.693
Cl 0.927 0.135 0.386
Cl 0.353 0.427 0.474
Cl 0.250 0.914 0.522
Cl 0.857 0.641 0.431
Cl 0.551 0.219 0.623
Cl 0.793 0.169 0.506
Cl 0.459 0.371 0.346
Cl 0.013 0.588 0.607
Cl 0.388 0.875 0.401
Cl 0.267 0.152 0.063
Cl 0.720 0.300 0.147
Cl 0.852 0.841 0.199
Cl 0.199 0.652 0.104
Cl 0.983 0.592 0.303
Cl 0.265 0.358 0.209
Cl 0.810 0.382 0.014
Cl 0.453 0.956 0.268
Cl 0.728 0.870 0.069
Li has 5 or 6 Cl at 2.39–2.83 Å; Sn has 3 or 4 Cl at 2.34–2.73 Å; Pd has 3 Cl at 2.31–2.55 Å; Sn–Pd contacts of 2.49–2.50 Å.
By those neighbours, no two Li share an anion; no two Sn share an anion; the Pd polyhedra share corners with one another and form chains. All the bonds between cations and anions together form a three-dimensional network.

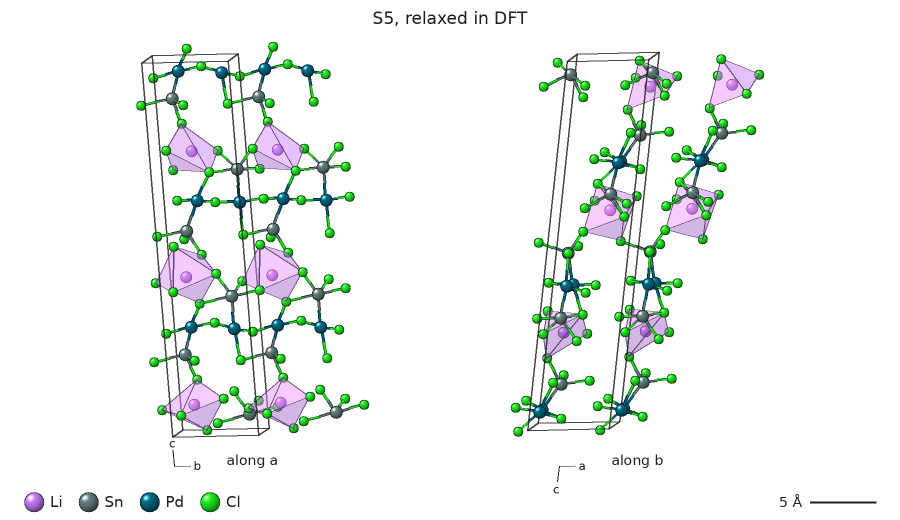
S5, relaxed in DFT, seen along a (left) and along b (right), with its conventional cell outlined. Polyhedra are drawn round Li.

Volume 26.88 Å³/atom. Energy +4.9 meV/atom above DFT's lowest, where the learned potential had +4.4 above its own lowest of these.
On the final k-mesh, 4×4×1, the largest force is 0.018 eV/Å.
The gap is 1.28 eV, and the smallest direct one 1.35 eV.
The valence top lies at k = (0.500, 0.000, 0.000) in the calculated cell's axes, and is 83% Pd d and 10% Cl p. Its inverse masses along x, y and z are 0.13, 1.18 and 0.00 per electron mass.
The conduction bottom lies at k = (0.500, 0.500, 0.000) in the calculated cell's axes, and is 52% Pd d, 28% Cl p and 15% Sn s. Its inverse masses along x, y and z are 0.10, 0.28 and 0.01 per electron mass.
The relaxation and the bands in r²SCAN+rVV10 took 15809 s on 16 CPU cores (Intel(R) Xeon(R) Processor).
In our DFT code, on that code's own k-mesh, r²SCAN without rVV10 gives a gap of 1.32 eV and the hybrid with 26.5% exact exchange 3.42 eV. That share is 1/ε∞, with ε∞ = 3.77 from r²SCAN's linear response for S1, since this one's own ε∞ wasn't calculated. Adding the shift gives 3.39 eV.
The density of states per eV and atom, smeared by 0.1 eV, against the energy in eV from the valence top. An orbital's share counts only what lies in the atoms' spheres. Energies with no states are left out. Columns: total, Cl p, Pd d, Sn s, Sn p.
-7.8: 0.03 0.00 0.00 0.01 0.00
-7.6: 0.38 0.05 0.01 0.10 0.00
-7.4: 0.66 0.08 0.01 0.18 0.00
-7.2: 0.35 0.04 0.01 0.10 0.00
-7.0: 0.01 0.00 0.00 0.00 0.00
-5.8: 0.09 0.02 0.02 0.00 0.00
-5.6: 0.36 0.09 0.08 0.00 0.00
-5.4: 0.54 0.14 0.11 0.00 0.01
-5.2: 0.43 0.11 0.08 0.00 0.01
-5.0: 0.38 0.10 0.06 0.00 0.02
-4.8: 0.57 0.14 0.08 0.00 0.04
-4.6: 0.92 0.24 0.09 0.00 0.07
-4.4: 1.14 0.32 0.10 0.00 0.09
-4.2: 1.05 0.30 0.10 0.00 0.07
-4.0: 1.04 0.31 0.10 0.00 0.05
-3.8: 1.05 0.33 0.09 0.00 0.04
-3.6: 0.96 0.31 0.07 0.00 0.03
-3.4: 0.80 0.26 0.06 0.00 0.02
-3.2: 0.70 0.23 0.05 0.00 0.01
-3.0: 0.95 0.32 0.07 0.00 0.02
-2.8: 1.07 0.37 0.08 0.00 0.01
-2.6: 1.19 0.42 0.09 0.00 0.01
-2.4: 1.49 0.52 0.14 0.00 0.01
-2.2: 1.71 0.60 0.20 0.00 0.01
-2.0: 1.47 0.49 0.24 0.00 0.02
-1.8: 1.22 0.35 0.31 0.01 0.02
-1.6: 1.01 0.21 0.41 0.01 0.01
-1.4: 1.23 0.17 0.70 0.00 0.01
-1.2: 0.98 0.13 0.57 0.00 0.01
-1.0: 0.71 0.10 0.40 0.00 0.00
-0.8: 0.72 0.12 0.38 0.00 0.00
-0.6: 0.56 0.09 0.28 0.01 0.01
-0.4: 0.30 0.04 0.16 0.00 0.00
-0.2: 0.23 0.02 0.14 0.00 0.00
0.0: 0.11 0.01 0.07 0.00 0.00
0.2: 0.01 0.00 0.01 0.00 0.00
1.2: 0.12 0.02 0.04 0.01 0.00
1.4: 0.47 0.09 0.17 0.05 0.00
1.6: 0.60 0.12 0.20 0.07 0.01
1.8: 0.23 0.05 0.07 0.03 0.00
3.6: 0.02 0.00 0.00 0.00 0.00
3.8: 0.17 0.02 0.01 0.00 0.03
4.0: 0.41 0.04 0.02 0.01 0.07
4.2: 0.29 0.03 0.02 0.01 0.05
4.4: 0.44 0.05 0.02 0.02 0.08
4.6: 0.52 0.06 0.02 0.02 0.12
4.8: 0.46 0.05 0.02 0.01 0.11
5.0: 0.44 0.05 0.01 0.01 0.11
5.2: 0.38 0.04 0.01 0.00 0.11
5.4: 0.45 0.05 0.01 0.00 0.13
5.6: 0.41 0.04 0.01 0.00 0.12
5.8: 0.32 0.03 0.01 0.00 0.09
6.0: 0.19 0.01 0.01 0.00 0.04
6.2: 0.22 0.01 0.00 0.00 0.03
6.4: 0.30 0.02 0.01 0.00 0.03
6.6: 0.32 0.02 0.01 0.00 0.03
6.8: 0.41 0.02 0.01 0.00 0.04
7.0: 0.40 0.03 0.01 0.00 0.03
7.2: 0.47 0.03 0.01 0.00 0.03
7.4: 0.45 0.03 0.01 0.00 0.02
7.6: 0.40 0.02 0.00 0.00 0.02
7.8: 0.43 0.02 0.00 0.00 0.01
8.0: 0.48 0.02 0.00 0.00 0.01

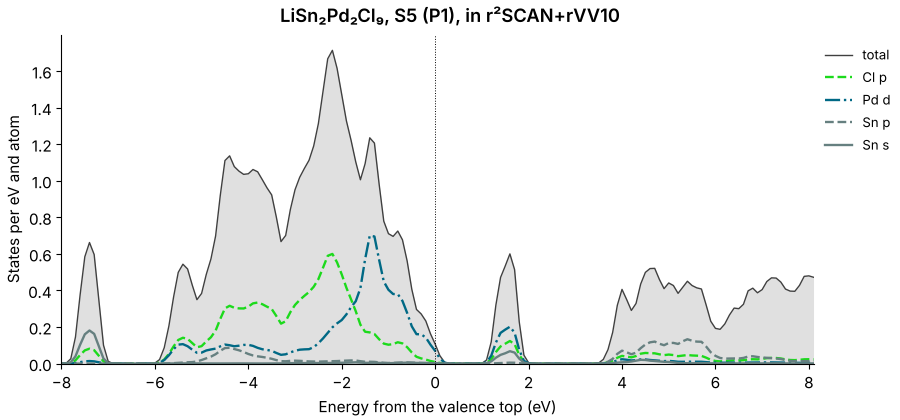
Density of states of S5, smeared by 0.1 eV. The gap on the k-mesh is 1.28 eV. The valence top has most weight on Pd d, and the conduction bottom on Pd d. No bands along a path were calculated for this cell of 42 atoms.

S6, an ordered state, has 42 atoms in the cell that was calculated.
Its relaxation, from the learned potential's structure, with the volume in Å³/atom, the pressure in GPa, the largest force in eV/Å and the energy in meV/atom above the last step's:
26.329 +1.17 0.340 +2.60
26.859 +0.95 0.333 +2.68
26.477 +0.11 0.064 +0.04
26.528 +0.05 0.035 0.00
Relaxed:
P1; a 6.333, b 6.607, c 28.074, α 83.9, β 84.0, γ 73.1
Li 0.533 0.227 0.253
Li 0.855 0.271 0.585
Li 0.112 0.330 0.910
Sn 0.419 0.752 0.302
Sn 0.666 0.413 0.118
Sn 0.735 0.794 0.633
Sn 0.057 0.193 0.452
Sn 0.003 0.820 0.962
Sn 0.375 0.231 0.784
Pd 0.815 0.822 0.045
Pd 0.811 0.320 0.035
Pd 0.284 0.761 0.389
Pd 0.320 0.256 0.383
Pd 0.599 0.801 0.720
Pd 0.635 0.296 0.715
Cl 0.205 0.119 0.278
Cl 0.649 0.775 0.130
Cl 0.829 0.233 0.188
Cl 0.312 0.614 0.237
Cl 0.582 0.656 0.017
Cl 0.298 0.399 0.134
Cl 0.623 0.333 0.327
Cl 0.054 0.004 0.063
Cl 0.753 0.818 0.269
Cl 0.526 0.164 0.610
Cl 0.158 0.284 0.524
Cl 0.088 0.820 0.472
Cl 0.635 0.659 0.566
Cl 0.057 0.575 0.367
Cl 0.673 0.343 0.462
Cl 0.938 0.375 0.659
Cl 0.549 0.922 0.404
Cl 0.072 0.859 0.602
Cl 0.793 0.228 0.950
Cl 0.456 0.335 0.856
Cl 0.411 0.857 0.803
Cl 0.884 0.732 0.891
Cl 0.371 0.614 0.699
Cl 0.988 0.369 0.794
Cl 0.222 0.442 0.979
Cl 0.865 0.961 0.735
Cl 0.311 0.933 0.927
Li has 5 Cl at 2.38–2.68 Å; Sn has 3 or 4 Cl at 2.34–2.75 Å; Pd has 3 Cl at 2.31–2.54 Å; Sn–Pd contacts of 2.48–2.51 Å.
By those neighbours, no two Li share an anion; no two Sn share an anion; the Pd polyhedra share corners with one another and form chains. All the bonds between cations and anions together form sheets.

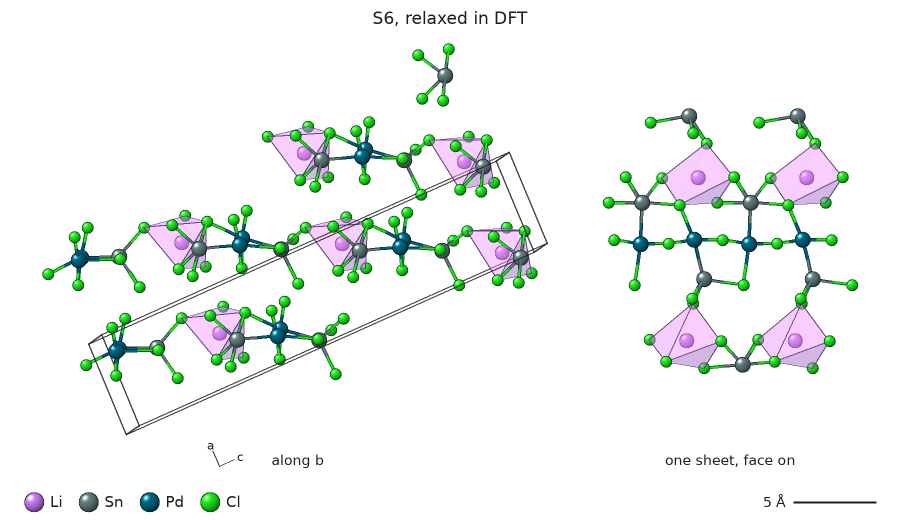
S6, relaxed in DFT, seen along b (left) and as one sheet, face on (right), with its conventional cell outlined. Polyhedra are drawn round Li.

Volume 26.53 Å³/atom. Energy +4.3 meV/atom above DFT's lowest, where the learned potential had +4.5 above its own lowest of these.
On the final k-mesh, 4×4×1, the largest force is 0.034 eV/Å.
The gap is 1.24 eV, and the smallest direct one 1.29 eV.
The valence top lies at k = (0.500, 0.000, 0.000) in the calculated cell's axes, and is 83% Pd d and 10% Cl p. Its inverse masses along x, y and z are 0.22, 1.17 and 0.00 per electron mass.
The conduction bottom lies at k = (0.500, 0.500, 0.000) in the calculated cell's axes, and is 53% Pd d, 27% Cl p and 15% Sn s. Its inverse masses along x, y and z are 0.14, 0.70 and -0.04 per electron mass.
The relaxation and the bands in r²SCAN+rVV10 took 11484 s on 16 CPU cores (AMD EPYC).
In our DFT code, on that code's own k-mesh, r²SCAN without rVV10 gives a gap of 1.26 eV and the hybrid with 26.5% exact exchange 3.36 eV. That share is 1/ε∞, with ε∞ = 3.77 from r²SCAN's linear response for S1, since this one's own ε∞ wasn't calculated. Adding the shift gives 3.34 eV.
The density of states per eV and atom, smeared by 0.1 eV, against the energy in eV from the valence top. An orbital's share counts only what lies in the atoms' spheres. Energies with no states are left out. Columns: total, Cl p, Pd d, Sn s, Sn p.
-7.8: 0.03 0.00 0.00 0.01 0.00
-7.6: 0.48 0.06 0.01 0.13 0.00
-7.4: 0.64 0.08 0.01 0.18 0.00
-7.2: 0.27 0.03 0.01 0.07 0.00
-7.0: 0.01 0.00 0.00 0.00 0.00
-5.8: 0.13 0.03 0.03 0.00 0.00
-5.6: 0.46 0.12 0.10 0.00 0.00
-5.4: 0.56 0.15 0.10 0.00 0.01
-5.2: 0.34 0.09 0.06 0.00 0.01
-5.0: 0.43 0.11 0.07 0.00 0.03
-4.8: 0.52 0.13 0.07 0.00 0.04
-4.6: 0.97 0.26 0.10 0.00 0.07
-4.4: 1.10 0.31 0.10 0.00 0.08
-4.2: 1.11 0.32 0.10 0.00 0.07
-4.0: 1.06 0.32 0.09 0.00 0.05
-3.8: 1.03 0.33 0.09 0.00 0.04
-3.6: 1.03 0.33 0.08 0.00 0.03
-3.4: 0.66 0.22 0.05 0.00 0.02
-3.2: 0.80 0.26 0.06 0.00 0.02
-3.0: 1.01 0.34 0.09 0.00 0.02
-2.8: 1.05 0.37 0.08 0.00 0.01
-2.6: 1.21 0.43 0.09 0.00 0.01
-2.4: 1.57 0.56 0.14 0.00 0.01
-2.2: 1.66 0.58 0.19 0.00 0.01
-2.0: 1.50 0.49 0.26 0.01 0.02
-1.8: 1.19 0.33 0.33 0.01 0.02
-1.6: 0.94 0.18 0.43 0.00 0.01
-1.4: 1.13 0.15 0.65 0.00 0.01
-1.2: 0.98 0.14 0.57 0.00 0.01
-1.0: 0.72 0.11 0.41 0.00 0.00
-0.8: 0.74 0.12 0.38 0.00 0.01
-0.6: 0.51 0.08 0.25 0.01 0.01
-0.4: 0.30 0.03 0.17 0.00 0.00
-0.2: 0.22 0.02 0.13 0.00 0.00
0.0: 0.08 0.01 0.05 0.00 0.00
0.2: 0.01 0.00 0.00 0.00 0.00
1.2: 0.16 0.03 0.06 0.02 0.00
1.4: 0.58 0.12 0.20 0.06 0.00
1.6: 0.56 0.11 0.19 0.06 0.01
1.8: 0.13 0.03 0.04 0.01 0.00
3.6: 0.03 0.00 0.00 0.00 0.00
3.8: 0.19 0.02 0.01 0.00 0.03
4.0: 0.36 0.04 0.02 0.01 0.07
4.2: 0.28 0.03 0.02 0.01 0.05
4.4: 0.51 0.06 0.02 0.02 0.10
4.6: 0.51 0.06 0.02 0.02 0.11
4.8: 0.39 0.04 0.01 0.01 0.09
5.0: 0.53 0.06 0.02 0.01 0.14
5.2: 0.47 0.05 0.01 0.00 0.14
5.4: 0.35 0.04 0.01 0.00 0.11
5.6: 0.50 0.05 0.01 0.00 0.15
5.8: 0.18 0.02 0.00 0.00 0.05
6.0: 0.09 0.01 0.00 0.00 0.02
6.2: 0.19 0.01 0.01 0.00 0.03
6.4: 0.33 0.02 0.01 0.00 0.04
6.6: 0.46 0.03 0.01 0.00 0.05
6.8: 0.45 0.03 0.01 0.00 0.04
7.0: 0.46 0.03 0.01 0.00 0.03
7.2: 0.47 0.03 0.01 0.00 0.03
7.4: 0.43 0.03 0.00 0.00 0.02
7.6: 0.46 0.03 0.00 0.00 0.02
7.8: 0.42 0.02 0.00 0.00 0.01
8.0: 0.44 0.02 0.00 0.00 0.01

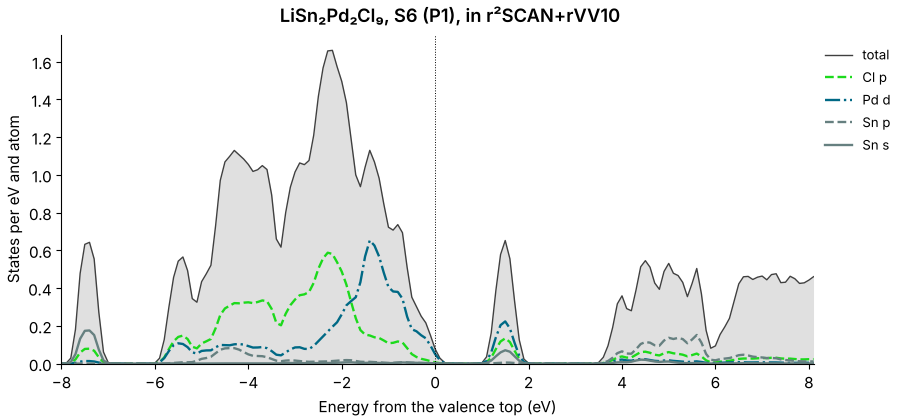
Density of states of S6, smeared by 0.1 eV. The gap on the k-mesh is 1.24 eV. The valence top has most weight on Pd d, and the conduction bottom on Pd d. No bands along a path were calculated for this cell of 42 atoms.

S7, an ordered state, has 28 atoms in the cell that was calculated.
Its relaxation, from the learned potential's structure, with the volume in Å³/atom, the pressure in GPa, the largest force in eV/Å and the energy in meV/atom above the last step's:
26.291 +1.17 0.346 +2.54
26.820 +1.01 0.343 +2.57
26.674 0.00 0.030 +0.09
26.357 +0.12 0.019 +0.05
26.468 +0.10 0.008 0.00
Relaxed:
P1; a 6.256, b 6.660, c 18.539, α 93.9, β 91.1, γ 105.8
Li 0.370 0.322 0.620
Li 0.578 0.196 0.100
Sn 0.461 0.841 0.549
Sn 0.244 0.243 0.821
Sn 0.979 0.816 0.050
Sn 0.748 0.282 0.323
Pd 0.057 0.817 0.918
Pd 0.024 0.311 0.927
Pd 0.554 0.852 0.418
Pd 0.519 0.347 0.427
Cl 0.683 0.204 0.584
Cl 0.101 0.337 0.713
Cl 0.198 0.873 0.792
Cl 0.598 0.703 0.648
Cl 0.297 0.624 0.947
Cl 0.623 0.385 0.804
Cl 0.243 0.431 0.511
Cl 0.781 0.983 0.898
Cl 0.140 0.914 0.595
Cl 0.194 0.184 0.080
Cl 0.600 0.381 0.216
Cl 0.709 0.915 0.293
Cl 0.752 0.404 0.009
Cl 0.792 0.659 0.450
Cl 0.126 0.434 0.311
Cl 0.119 0.694 0.151
Cl 0.280 0.018 0.396
Cl 0.639 0.858 0.096
Li has 4 or 5 Cl at 2.35–2.71 Å; Sn has 3 or 4 Cl at 2.32–2.78 Å; Pd has 3 Cl at 2.31–2.55 Å; Sn–Pd contacts of 2.49–2.51 Å.
By those neighbours, no two Li share an anion; no two Sn share an anion; the Pd polyhedra share corners with one another and form chains. All the bonds between cations and anions together form a three-dimensional network.

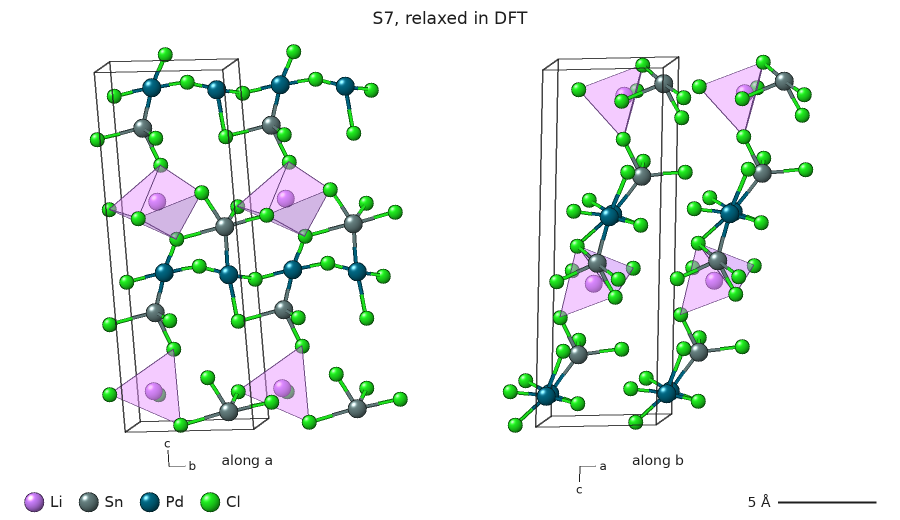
S7, relaxed in DFT, seen along a (left) and along b (right), with its conventional cell outlined. Polyhedra are drawn round Li.

Volume 26.47 Å³/atom. Energy +5.1 meV/atom above DFT's lowest, where the learned potential had +4.6 above its own lowest of these.
On the final k-mesh, 4×4×2, the largest force is 0.012 eV/Å.
The gap is 1.34 eV, and the smallest direct one 1.40 eV.
The valence top lies at X, and is 83% Pd d and 10% Cl p. Its inverse masses along x, y and z are 0.16, 1.10 and 0.00 per electron mass.
The conduction bottom lies at R_2, and is 53% Pd d, 27% Cl p and 15% Sn s. Its inverse masses along x, y and z are 0.18, 0.80 and 0.13 per electron mass.
The relaxation and the bands in r²SCAN+rVV10 took 7994 s on 16 CPU cores (Intel(R) Xeon(R) Processor @ 2.80GHz).
In our DFT code, on that code's own k-mesh, r²SCAN without rVV10 gives a gap of 1.37 eV and the hybrid with 26.5% exact exchange 3.47 eV. That share is 1/ε∞, with ε∞ = 3.77 from r²SCAN's linear response for S1, since this one's own ε∞ wasn't calculated. Adding the shift gives 3.44 eV.
The bands nearest the valence top, in eV from it:
Γ: -1.13 -1.04 -0.77 -0.69 -0.61 -0.52 -0.10 -0.01 1.38 1.51 1.66 1.72 3.83 3.84 4.58 4.69
X: -1.07 -1.02 -0.73 -0.64 -0.60 -0.52 -0.09 0.00 1.62 1.63 1.69 1.72 4.01 4.08 4.51 4.52
Y: -1.12 -1.05 -0.75 -0.69 -0.61 -0.55 -0.10 -0.01 1.41 1.48 1.66 1.72 3.82 3.85 4.61 4.67
Z: -1.00 -0.90 -0.84 -0.76 -0.65 -0.57 -0.51 -0.41 1.51 1.60 1.63 1.72 4.09 4.14 4.56 4.57
R_2: -0.95 -0.93 -0.82 -0.75 -0.65 -0.60 -0.56 -0.47 1.35 1.43 1.63 1.71 4.05 4.13 4.40 4.54
T_2: -1.00 -0.90 -0.84 -0.76 -0.63 -0.58 -0.51 -0.41 1.52 1.59 1.63 1.71 4.09 4.14 4.55 4.56
U_2: -0.95 -0.93 -0.82 -0.76 -0.65 -0.60 -0.56 -0.47 1.35 1.44 1.63 1.71 4.05 4.13 4.45 4.46
V_2: -1.08 -1.01 -0.73 -0.65 -0.60 -0.52 -0.09 0.00 1.61 1.63 1.69 1.72 3.98 4.13 4.51 4.52
0.5 of the way from Γ to X: -1.11 -1.04 -0.73 -0.66 -0.60 -0.53 -0.10 -0.01 1.49 1.59 1.67 1.73 3.89 3.94 4.55 4.60
0.5 of the way from Y to Γ: -1.12 -1.04 -0.77 -0.69 -0.61 -0.54 -0.10 -0.01 1.39 1.50 1.66 1.72 3.82 3.85 4.59 4.68
0.5 of the way from Γ to Z: -1.04 -0.96 -0.83 -0.75 -0.59 -0.51 -0.31 -0.23 1.44 1.56 1.65 1.72 4.00 4.04 4.54 4.59
0.5 of the way from R_2 to Γ: -1.06 -0.98 -0.82 -0.74 -0.58 -0.52 -0.31 -0.22 1.36 1.46 1.64 1.72 4.01 4.04 4.38 4.45
0.5 of the way from Γ to T_2: -1.03 -0.96 -0.83 -0.75 -0.59 -0.51 -0.31 -0.23 1.45 1.55 1.65 1.72 4.00 4.04 4.53 4.60
0.5 of the way from U_2 to Γ: -1.06 -0.98 -0.82 -0.74 -0.59 -0.51 -0.31 -0.22 1.37 1.46 1.64 1.72 4.01 4.05 4.37 4.46
0.5 of the way from Γ to V_2: -1.11 -1.04 -0.74 -0.66 -0.60 -0.53 -0.09 -0.01 1.51 1.57 1.67 1.73 3.87 3.96 4.54 4.61
The density of states per eV and atom, smeared by 0.1 eV, against the energy in eV from the valence top. An orbital's share counts only what lies in the atoms' spheres. Energies with no states are left out. Columns: total, Cl p, Pd d, Sn s, Sn p.
-7.6: 0.14 0.02 0.00 0.04 0.00
-7.4: 0.65 0.08 0.01 0.18 0.00
-7.2: 0.57 0.07 0.01 0.16 0.00
-7.0: 0.06 0.01 0.00 0.02 0.00
-5.8: 0.05 0.01 0.01 0.00 0.00
-5.6: 0.33 0.09 0.07 0.00 0.00
-5.4: 0.48 0.13 0.09 0.00 0.01
-5.2: 0.44 0.12 0.08 0.00 0.01
-5.0: 0.34 0.09 0.06 0.00 0.01
-4.8: 0.49 0.12 0.07 0.00 0.03
-4.6: 0.73 0.19 0.08 0.00 0.05
-4.4: 1.13 0.31 0.10 0.00 0.08
-4.2: 1.09 0.31 0.10 0.00 0.08
-4.0: 1.11 0.33 0.11 0.00 0.06
-3.8: 1.04 0.33 0.08 0.00 0.05
-3.6: 0.94 0.30 0.07 0.00 0.04
-3.4: 0.77 0.25 0.06 0.00 0.02
-3.2: 0.69 0.22 0.05 0.00 0.01
-3.0: 0.97 0.32 0.08 0.00 0.02
-2.8: 1.09 0.37 0.08 0.00 0.01
-2.6: 1.19 0.42 0.09 0.00 0.01
-2.4: 1.43 0.51 0.12 0.00 0.01
-2.2: 1.49 0.53 0.16 0.00 0.01
-2.0: 1.34 0.44 0.21 0.00 0.01
-1.8: 1.41 0.43 0.30 0.01 0.02
-1.6: 1.20 0.32 0.36 0.01 0.02
-1.4: 1.20 0.20 0.61 0.00 0.01
-1.2: 1.13 0.15 0.64 0.00 0.01
-1.0: 0.74 0.11 0.42 0.00 0.00
-0.8: 0.64 0.10 0.35 0.00 0.00
-0.6: 0.75 0.12 0.38 0.01 0.01
-0.4: 0.39 0.05 0.20 0.00 0.00
-0.2: 0.27 0.03 0.17 0.00 0.00
0.0: 0.13 0.01 0.08 0.00 0.00
0.2: 0.01 0.00 0.01 0.00 0.00
1.2: 0.03 0.00 0.01 0.00 0.00
1.4: 0.33 0.06 0.12 0.03 0.00
1.6: 0.74 0.15 0.26 0.08 0.01
1.8: 0.32 0.07 0.11 0.04 0.00
2.0: 0.01 0.00 0.00 0.00 0.00
3.8: 0.09 0.01 0.00 0.00 0.01
4.0: 0.33 0.03 0.02 0.01 0.06
4.2: 0.30 0.03 0.02 0.01 0.06
4.4: 0.33 0.04 0.02 0.01 0.07
4.6: 0.51 0.06 0.02 0.02 0.11
4.8: 0.49 0.05 0.02 0.01 0.11
5.0: 0.42 0.05 0.01 0.01 0.10
5.2: 0.49 0.05 0.01 0.01 0.13
5.4: 0.56 0.06 0.01 0.00 0.17
5.6: 0.44 0.05 0.01 0.00 0.14
5.8: 0.31 0.03 0.01 0.00 0.09
6.0: 0.06 0.01 0.00 0.00 0.02
6.2: 0.12 0.01 0.00 0.00 0.01
6.4: 0.25 0.02 0.01 0.00 0.03
6.6: 0.43 0.02 0.01 0.00 0.04
6.8: 0.49 0.03 0.01 0.00 0.04
7.0: 0.41 0.03 0.01 0.00 0.03
7.2: 0.47 0.03 0.01 0.00 0.03
7.4: 0.51 0.03 0.01 0.00 0.03
7.6: 0.54 0.03 0.01 0.00 0.02
7.8: 0.47 0.03 0.00 0.00 0.02
8.0: 0.54 0.03 0.01 0.00 0.02
8.2: 0.43 0.02 0.00 0.00 0.01
8.4: 0.58 0.03 0.01 0.00 0.01

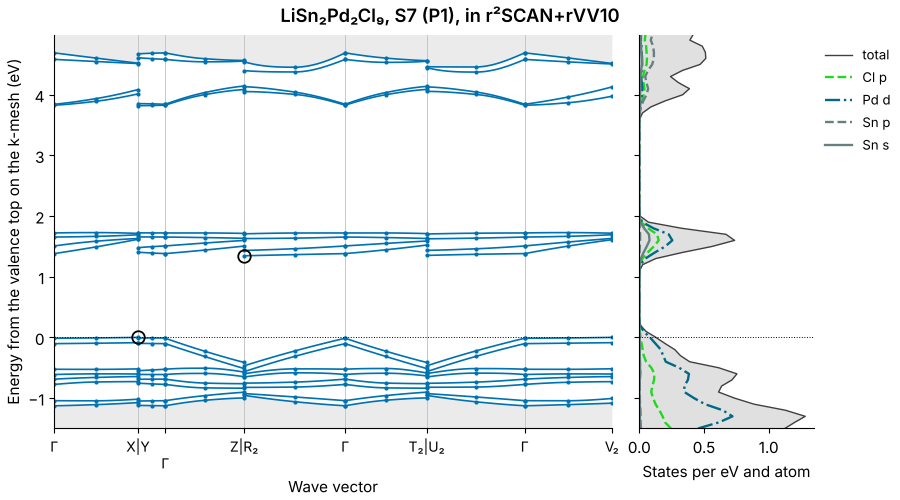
Bands and density of states of S7, in its cell of 28 atoms. The gap is 1.34 eV and indirect. The valence top lies at X with most weight on Pd d, and the conduction bottom at R₂ with most on Pd d. Dots are calculated levels and lines join them in order of energy; only 16 bands round the valence top were kept, and any others lie in the grey areas. Rings mark the band edges.

S8, an ordered state, has 28 atoms in the cell that was calculated.
Its relaxation, from the learned potential's structure, with the volume in Å³/atom, the pressure in GPa, the largest force in eV/Å and the energy in meV/atom above the last step's:
26.311 +1.15 0.342 +2.47
26.841 +0.89 0.329 +2.51
26.444 +0.13 0.029 +0.03
26.536 +0.06 0.013 0.00
Relaxed:
P1; a 6.259, b 9.744, c 13.093, α 90.8, β 101.2, γ 107.9
Li 0.577 0.206 0.095
Li 0.848 0.245 0.644
Sn 0.432 0.117 0.413
Sn 0.658 0.655 0.129
Sn 0.946 0.102 0.905
Sn 0.148 0.654 0.622
Pd 0.218 0.853 0.411
Pd 0.018 0.865 0.160
Pd 0.735 0.840 0.913
Pd 0.514 0.860 0.658
Cl 0.352 0.199 0.926
Cl 0.329 0.315 0.351
Cl 0.971 0.600 0.439
Cl 0.417 0.034 0.205
Cl 0.916 0.914 0.314
Cl 0.336 0.628 0.201
Cl 0.940 0.176 0.085
Cl 0.553 0.808 0.491
Cl 0.838 0.204 0.447
Cl 0.437 0.172 0.599
Cl 0.222 0.434 0.662
Cl 0.494 0.589 0.945
Cl 0.845 0.303 0.838
Cl 0.426 0.896 0.818
Cl 0.828 0.623 0.697
Cl 0.916 0.025 0.700
Cl 0.073 0.804 0.998
Cl 0.747 0.442 0.182
Li has 4 or 5 Cl at 2.34–2.60 Å; Sn has 3 or 4 Cl at 2.32–2.72 Å (uncounted ones from 2.80); Pd has 3 Cl at 2.30–2.55 Å; Sn–Pd contacts of 2.49–2.51 Å.
By those neighbours, no two Li share an anion; no two Sn share an anion; the Pd polyhedra share corners with one another and form chains. All the bonds between cations and anions together form a three-dimensional network.

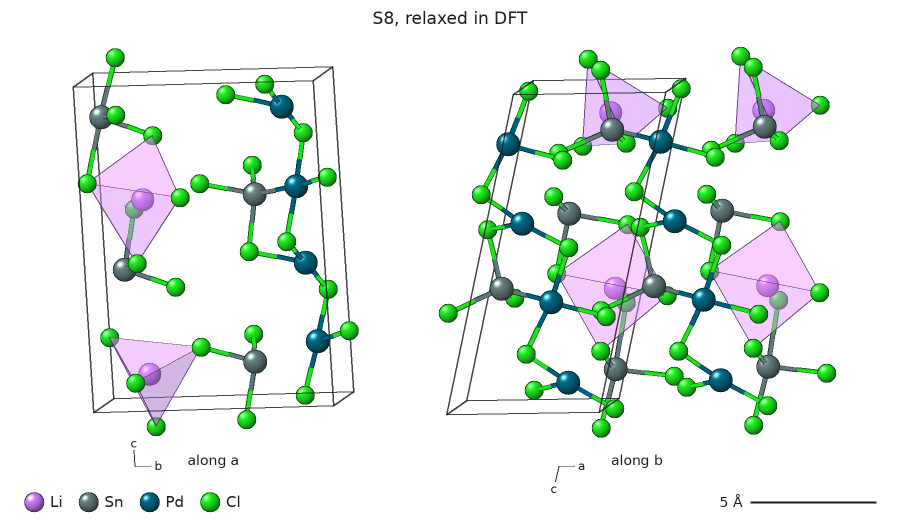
S8, relaxed in DFT, seen along a (left) and along b (right), with its conventional cell outlined. Polyhedra are drawn round Li.

Volume 26.54 Å³/atom. Energy +5.6 meV/atom above DFT's lowest, where the learned potential had +5.2 above its own lowest of these.
On the final k-mesh, 4×3×2, the largest force is 0.016 eV/Å.
The gap is 1.42 eV, and direct to within 0.005 eV.
The valence top lies at R, and is 82% Pd d and 10% Cl p. Its inverse masses along x, y and z are 0.15, 0.01 and 1.02 per electron mass.
The conduction bottom lies at R, and is 52% Pd d, 27% Cl p and 15% Sn s. Its inverse masses along x, y and z are 0.19, 0.29 and 0.78 per electron mass.
The relaxation and the bands in r²SCAN+rVV10 took 5543 s on 16 CPU cores (AMD EPYC).
In our DFT code, on that code's own k-mesh, r²SCAN without rVV10 gives a gap of 1.46 eV and the hybrid with 26.5% exact exchange 3.52 eV. That share is 1/ε∞, with ε∞ = 3.77 from r²SCAN's linear response for S1, since this one's own ε∞ wasn't calculated. Adding the shift gives 3.49 eV.
The bands nearest the valence top, in eV from it:
Γ: -1.03 -0.89 -0.74 -0.71 -0.59 -0.53 -0.40 0.00 1.54 1.65 1.66 1.83 3.89 4.16 4.60 4.76
X: -0.97 -0.93 -0.78 -0.72 -0.53 -0.51 -0.27 -0.17 1.57 1.62 1.65 1.83 4.03 4.16 4.59 4.67
Y: -1.00 -0.90 -0.75 -0.63 -0.54 -0.47 -0.40 -0.03 1.45 1.58 1.63 1.81 3.88 4.21 4.59 4.61
Z: -1.00 -0.95 -0.74 -0.67 -0.50 -0.47 -0.26 -0.18 1.56 1.62 1.66 1.83 4.20 4.20 4.40 4.44
R: -0.93 -0.91 -0.72 -0.64 -0.57 -0.48 -0.45 0.00 1.42 1.61 1.69 1.82 4.14 4.19 4.55 4.61
T: -0.98 -0.92 -0.73 -0.67 -0.49 -0.46 -0.25 -0.17 1.54 1.58 1.62 1.82 4.25 4.28 4.38 4.48
U: -0.93 -0.91 -0.74 -0.64 -0.58 -0.49 -0.46 0.00 1.46 1.64 1.74 1.83 4.04 4.13 4.44 4.59
V: -0.97 -0.91 -0.75 -0.69 -0.49 -0.43 -0.27 -0.18 1.48 1.54 1.64 1.82 4.01 4.15 4.56 4.65
0.5 of the way from Γ to X: -1.03 -0.86 -0.78 -0.71 -0.55 -0.52 -0.36 -0.06 1.55 1.64 1.65 1.83 3.95 4.17 4.59 4.72
0.5 of the way from Y to Γ: -1.02 -0.89 -0.74 -0.66 -0.57 -0.50 -0.40 -0.01 1.49 1.62 1.64 1.82 3.89 4.18 4.59 4.68
0.5 of the way from Γ to Z: -1.03 -0.88 -0.76 -0.65 -0.52 -0.46 -0.39 -0.06 1.55 1.62 1.68 1.83 3.97 4.20 4.50 4.54
0.5 of the way from R to Γ: -0.99 -0.90 -0.73 -0.66 -0.57 -0.51 -0.42 -0.01 1.53 1.59 1.66 1.83 4.00 4.23 4.52 4.64
0.5 of the way from Γ to T: -1.02 -0.88 -0.76 -0.67 -0.53 -0.48 -0.38 -0.06 1.51 1.62 1.64 1.82 4.02 4.26 4.51 4.56
0.5 of the way from U to Γ: -0.99 -0.90 -0.74 -0.64 -0.56 -0.49 -0.43 -0.01 1.55 1.64 1.66 1.83 3.94 4.17 4.48 4.62
0.5 of the way from Γ to V: -1.01 -0.86 -0.77 -0.68 -0.53 -0.48 -0.37 -0.07 1.51 1.60 1.65 1.82 3.94 4.20 4.56 4.67
The density of states per eV and atom, smeared by 0.1 eV, against the energy in eV from the valence top. An orbital's share counts only what lies in the atoms' spheres. Energies with no states are left out. Columns: total, Cl p, Pd d, Sn s, Sn p.
-7.6: 0.06 0.01 0.00 0.02 0.00
-7.4: 0.66 0.08 0.01 0.18 0.00
-7.2: 0.39 0.05 0.01 0.11 0.00
-7.0: 0.29 0.04 0.01 0.08 0.00
-6.8: 0.03 0.00 0.00 0.01 0.00
-5.8: 0.02 0.00 0.00 0.00 0.00
-5.6: 0.28 0.07 0.06 0.00 0.00
-5.4: 0.45 0.12 0.09 0.00 0.00
-5.2: 0.45 0.12 0.08 0.00 0.01
-5.0: 0.34 0.09 0.06 0.00 0.01
-4.8: 0.46 0.11 0.07 0.00 0.03
-4.6: 0.65 0.17 0.08 0.00 0.05
-4.4: 1.01 0.27 0.10 0.00 0.08
-4.2: 1.10 0.31 0.10 0.00 0.08
-4.0: 1.12 0.33 0.11 0.00 0.07
-3.8: 1.10 0.34 0.10 0.00 0.05
-3.6: 0.93 0.30 0.07 0.00 0.04
-3.4: 0.86 0.28 0.07 0.00 0.03
-3.2: 0.66 0.21 0.05 0.00 0.02
-3.0: 0.87 0.28 0.07 0.00 0.02
-2.8: 1.14 0.39 0.09 0.00 0.02
-2.6: 1.09 0.38 0.09 0.00 0.01
-2.4: 1.36 0.48 0.11 0.00 0.01
-2.2: 1.53 0.54 0.14 0.00 0.01
-2.0: 1.43 0.48 0.20 0.00 0.01
-1.8: 1.24 0.38 0.26 0.01 0.02
-1.6: 1.24 0.33 0.35 0.01 0.02
-1.4: 1.24 0.26 0.52 0.00 0.01
-1.2: 1.28 0.19 0.71 0.00 0.01
-1.0: 0.81 0.12 0.46 0.00 0.01
-0.8: 0.64 0.10 0.36 0.00 0.00
-0.6: 0.70 0.11 0.36 0.00 0.01
-0.4: 0.59 0.09 0.30 0.01 0.01
-0.2: 0.24 0.02 0.14 0.00 0.00
0.0: 0.20 0.02 0.13 0.00 0.00
0.2: 0.01 0.00 0.01 0.00 0.00
1.2: 0.01 0.00 0.00 0.00 0.00
1.4: 0.23 0.04 0.08 0.02 0.00
1.6: 0.69 0.14 0.24 0.07 0.00
1.8: 0.45 0.09 0.15 0.05 0.00
2.0: 0.06 0.01 0.02 0.01 0.00
3.8: 0.05 0.00 0.00 0.00 0.01
4.0: 0.26 0.03 0.01 0.01 0.04
4.2: 0.35 0.04 0.02 0.01 0.06
4.4: 0.30 0.04 0.02 0.01 0.06
4.6: 0.50 0.06 0.02 0.02 0.11
4.8: 0.53 0.06 0.02 0.01 0.12
5.0: 0.33 0.04 0.01 0.01 0.08
5.2: 0.51 0.06 0.02 0.01 0.13
5.4: 0.52 0.06 0.01 0.00 0.15
5.6: 0.50 0.05 0.01 0.00 0.15
5.8: 0.32 0.03 0.01 0.00 0.10
6.0: 0.14 0.01 0.00 0.00 0.04
6.2: 0.08 0.01 0.00 0.00 0.01
6.4: 0.22 0.01 0.01 0.00 0.02
6.6: 0.38 0.02 0.01 0.00 0.04
6.8: 0.46 0.03 0.01 0.00 0.04
7.0: 0.43 0.03 0.01 0.00 0.03
7.2: 0.47 0.03 0.01 0.00 0.03
7.4: 0.52 0.03 0.01 0.00 0.03
7.6: 0.52 0.03 0.01 0.00 0.03
7.8: 0.45 0.03 0.00 0.00 0.02
8.0: 0.50 0.03 0.01 0.00 0.02
8.2: 0.52 0.03 0.01 0.00 0.01
8.4: 0.54 0.03 0.01 0.00 0.01

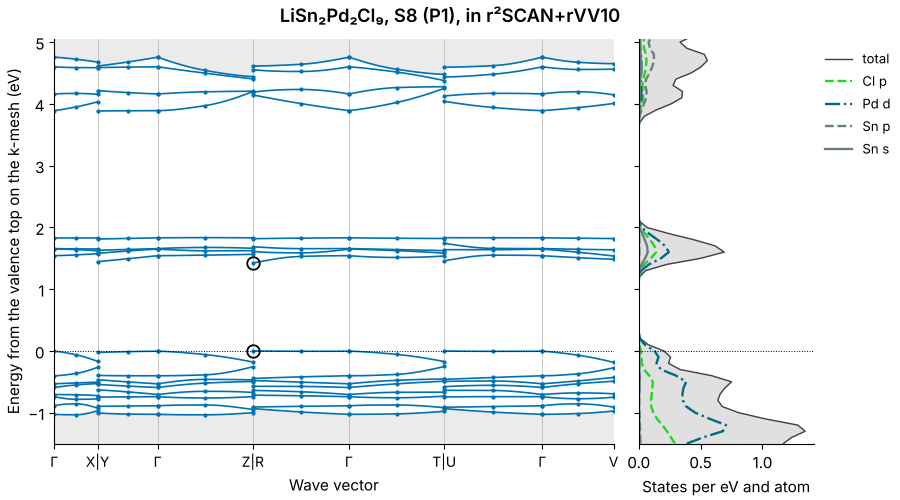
Bands and density of states of S8, in its cell of 28 atoms. The gap is 1.42 eV and direct. The valence top lies at R with most weight on Pd d, and the conduction bottom at R with most on Pd d. Dots are calculated levels and lines join them in order of energy; only 16 bands round the valence top were kept, and any others lie in the grey areas. Rings mark the band edges.

S9, an ordered state of polymorph S10, has 28 atoms in the cell that was calculated.
Its relaxation, from the learned potential's structure, with the volume in Å³/atom, the pressure in GPa, the largest force in eV/Å and the energy in meV/atom above the last step's:
26.820 +1.15 0.333 +2.54
27.359 +0.91 0.329 +2.56
27.101 +0.06 0.051 +0.07
27.040 +0.04 0.035 0.00
Relaxed:
P1; a 6.676, b 9.685, c 12.739, α 71.5, β 76.2, γ 82.2
Li 0.256 0.724 0.118
Li 0.274 0.760 0.635
Sn 0.780 0.885 0.041
Sn 0.374 0.367 0.294
Sn 0.760 0.906 0.553
Sn 0.194 0.351 0.806
Pd 0.770 0.142 0.398
Pd 0.266 0.117 0.404
Pd 0.784 0.155 0.945
Pd 0.284 0.134 0.960
Cl 0.161 0.864 0.456
Cl 0.280 0.594 0.330
Cl 0.291 0.439 0.112
Cl 0.640 0.695 0.008
Cl 0.583 0.043 0.311
Cl 0.744 0.387 0.253
Cl 0.375 0.950 0.129
Cl 0.968 0.179 0.071
Cl 0.862 0.768 0.220
Cl 0.134 0.832 0.944
Cl 0.309 0.569 0.813
Cl 0.827 0.418 0.827
Cl 0.663 0.689 0.537
Cl 0.590 0.107 0.834
Cl 0.288 0.386 0.611
Cl 0.408 0.964 0.654
Cl 0.965 0.215 0.497
Cl 0.894 0.826 0.720
Li has 5 or 6 Cl at 2.37–2.76 Å; Sn has 3 or 4 Cl at 2.34–2.73 Å; Pd has 3 Cl at 2.31–2.53 Å; Sn–Pd contacts of 2.49–2.51 Å.
By those neighbours, no two Li share an anion; no two Sn share an anion; the Pd polyhedra share corners with one another and form chains. All the bonds between cations and anions together form sheets.

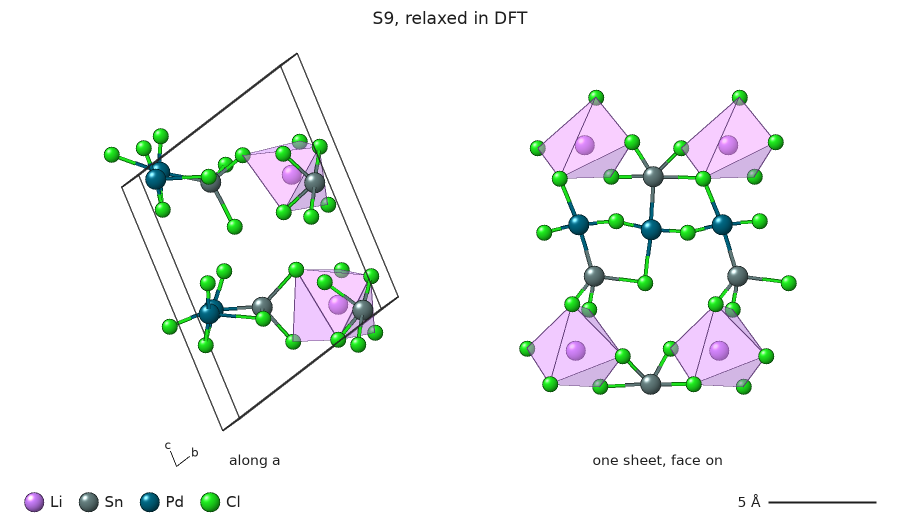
S9, relaxed in DFT, seen along a (left) and as one sheet, face on (right), with its conventional cell outlined. Polyhedra are drawn round Li.

Volume 27.04 Å³/atom. Energy +6.4 meV/atom above DFT's lowest, where the learned potential had +5.9 above its own lowest of these.
On the final k-mesh, 4×3×2, the largest force is 0.035 eV/Å.
The gap is 1.38 eV, and the smallest direct one 1.41 eV.
The valence top lies at Γ, and is 82% Pd d and 10% Cl p. Its inverse masses along x, y and z are 1.20, 0.06 and 0.03 per electron mass.
The conduction bottom lies at R, and is 52% Pd d, 28% Cl p and 14% Sn s. Its inverse masses along x, y and z are 0.16, 0.47 and 0.00 per electron mass.
The relaxation and the bands in r²SCAN+rVV10 took 7687 s on 16 CPU cores (Intel(R) Xeon(R) Processor @ 2.80GHz).
In our DFT code, on that code's own k-mesh, r²SCAN without rVV10 gives a gap of 1.40 eV and the hybrid with 26.5% exact exchange 3.48 eV. That share is 1/ε∞, with ε∞ = 3.77 from r²SCAN's linear response for S1, since this one's own ε∞ wasn't calculated. Adding the shift gives 3.45 eV.
The bands nearest the valence top, in eV from it:
Γ: -1.14 -1.03 -0.74 -0.67 -0.60 -0.52 -0.04 0.00 1.54 1.66 1.77 1.81 3.91 4.04 4.65 4.70
X: -1.12 -1.01 -0.73 -0.62 -0.61 -0.50 -0.06 -0.01 1.40 1.66 1.78 1.83 3.86 4.02 4.59 4.73
Y: -0.94 -0.88 -0.80 -0.73 -0.65 -0.61 -0.48 -0.40 1.46 1.58 1.77 1.80 4.13 4.24 4.38 4.63
Z: -1.14 -1.04 -0.72 -0.67 -0.60 -0.52 -0.04 0.00 1.55 1.60 1.80 1.82 3.92 4.07 4.61 4.68
R: -0.95 -0.89 -0.81 -0.73 -0.66 -0.59 -0.44 -0.43 1.38 1.55 1.77 1.78 4.17 4.23 4.40 4.62
T: -0.95 -0.88 -0.81 -0.72 -0.65 -0.61 -0.46 -0.41 1.45 1.58 1.77 1.80 4.17 4.24 4.42 4.68
U: -1.12 -1.03 -0.74 -0.63 -0.60 -0.51 -0.05 -0.01 1.46 1.63 1.79 1.84 3.86 4.02 4.58 4.68
V: -0.95 -0.89 -0.80 -0.74 -0.66 -0.58 -0.47 -0.41 1.38 1.53 1.77 1.78 4.14 4.18 4.38 4.63
0.5 of the way from Γ to X: -1.13 -1.03 -0.72 -0.66 -0.61 -0.51 -0.05 -0.01 1.47 1.67 1.79 1.81 3.94 3.97 4.62 4.72
0.5 of the way from Y to Γ: -1.00 -0.94 -0.80 -0.72 -0.58 -0.51 -0.26 -0.21 1.52 1.61 1.78 1.81 4.08 4.20 4.46 4.62
0.5 of the way from Γ to Z: -1.14 -1.04 -0.73 -0.67 -0.60 -0.52 -0.04 0.00 1.54 1.63 1.79 1.82 3.92 4.05 4.64 4.68
0.5 of the way from R to Γ: -1.01 -0.94 -0.80 -0.73 -0.59 -0.51 -0.26 -0.21 1.46 1.59 1.80 1.81 4.12 4.22 4.40 4.58
0.5 of the way from Γ to T: -1.00 -0.94 -0.80 -0.72 -0.58 -0.50 -0.26 -0.21 1.48 1.62 1.79 1.81 4.14 4.21 4.43 4.60
0.5 of the way from U to Γ: -1.13 -1.03 -0.73 -0.65 -0.60 -0.51 -0.05 -0.01 1.50 1.64 1.79 1.82 3.89 4.02 4.61 4.68
0.5 of the way from Γ to V: -1.01 -0.94 -0.80 -0.73 -0.59 -0.51 -0.26 -0.21 1.47 1.59 1.79 1.81 4.09 4.19 4.42 4.62
The density of states per eV and atom, smeared by 0.1 eV, against the energy in eV from the valence top. An orbital's share counts only what lies in the atoms' spheres. Energies with no states are left out. Columns: total, Cl p, Pd d, Sn s, Sn p.
-7.6: 0.07 0.01 0.00 0.02 0.00
-7.4: 0.53 0.07 0.01 0.15 0.00
-7.2: 0.63 0.08 0.01 0.17 0.00
-7.0: 0.20 0.02 0.00 0.05 0.00
-5.8: 0.01 0.00 0.00 0.00 0.00
-5.6: 0.22 0.06 0.05 0.00 0.00
-5.4: 0.44 0.11 0.09 0.00 0.00
-5.2: 0.61 0.16 0.11 0.00 0.01
-5.0: 0.25 0.06 0.04 0.00 0.01
-4.8: 0.48 0.12 0.08 0.00 0.03
-4.6: 0.66 0.17 0.09 0.00 0.05
-4.4: 1.04 0.28 0.10 0.00 0.08
-4.2: 1.13 0.32 0.10 0.00 0.08
-4.0: 1.00 0.29 0.10 0.00 0.06
-3.8: 1.08 0.34 0.09 0.00 0.05
-3.6: 1.01 0.33 0.08 0.00 0.04
-3.4: 1.01 0.33 0.07 0.00 0.03
-3.2: 0.52 0.17 0.04 0.00 0.01
-3.0: 0.87 0.29 0.07 0.00 0.02
-2.8: 1.05 0.35 0.09 0.00 0.02
-2.6: 1.02 0.36 0.07 0.00 0.01
-2.4: 1.26 0.45 0.10 0.00 0.01
-2.2: 1.64 0.58 0.16 0.00 0.01
-2.0: 1.69 0.58 0.22 0.00 0.01
-1.8: 1.43 0.46 0.27 0.01 0.02
-1.6: 1.16 0.31 0.35 0.01 0.02
-1.4: 0.95 0.15 0.50 0.00 0.01
-1.2: 1.41 0.19 0.80 0.01 0.01
-1.0: 0.77 0.11 0.44 0.00 0.00
-0.8: 0.67 0.10 0.36 0.00 0.00
-0.6: 0.75 0.12 0.37 0.01 0.01
-0.4: 0.39 0.06 0.19 0.00 0.01
-0.2: 0.30 0.03 0.18 0.00 0.00
0.0: 0.15 0.01 0.10 0.00 0.00
0.2: 0.01 0.00 0.01 0.00 0.00
1.2: 0.02 0.00 0.01 0.00 0.00
1.4: 0.28 0.06 0.10 0.03 0.00
1.6: 0.46 0.09 0.17 0.05 0.00
1.8: 0.61 0.13 0.20 0.07 0.01
2.0: 0.07 0.02 0.02 0.01 0.00
3.8: 0.06 0.00 0.00 0.00 0.01
4.0: 0.25 0.02 0.01 0.00 0.04
4.2: 0.38 0.04 0.02 0.01 0.07
4.4: 0.28 0.03 0.01 0.01 0.06
4.6: 0.49 0.06 0.02 0.02 0.09
4.8: 0.50 0.06 0.02 0.02 0.11
5.0: 0.55 0.06 0.02 0.01 0.13
5.2: 0.46 0.05 0.01 0.01 0.11
5.4: 0.42 0.04 0.01 0.00 0.12
5.6: 0.36 0.04 0.01 0.00 0.11
5.8: 0.45 0.05 0.01 0.00 0.13
6.0: 0.18 0.02 0.00 0.00 0.05
6.2: 0.23 0.01 0.01 0.00 0.04
6.4: 0.25 0.02 0.01 0.00 0.04
6.6: 0.36 0.02 0.01 0.00 0.04
6.8: 0.33 0.02 0.00 0.00 0.03
7.0: 0.40 0.02 0.01 0.00 0.03
7.2: 0.37 0.02 0.01 0.00 0.02
7.4: 0.46 0.03 0.01 0.00 0.03
7.6: 0.49 0.03 0.01 0.00 0.02
7.8: 0.54 0.03 0.01 0.00 0.02
8.0: 0.60 0.03 0.01 0.00 0.02
8.2: 0.50 0.03 0.01 0.00 0.02
8.4: 0.57 0.03 0.01 0.00 0.02

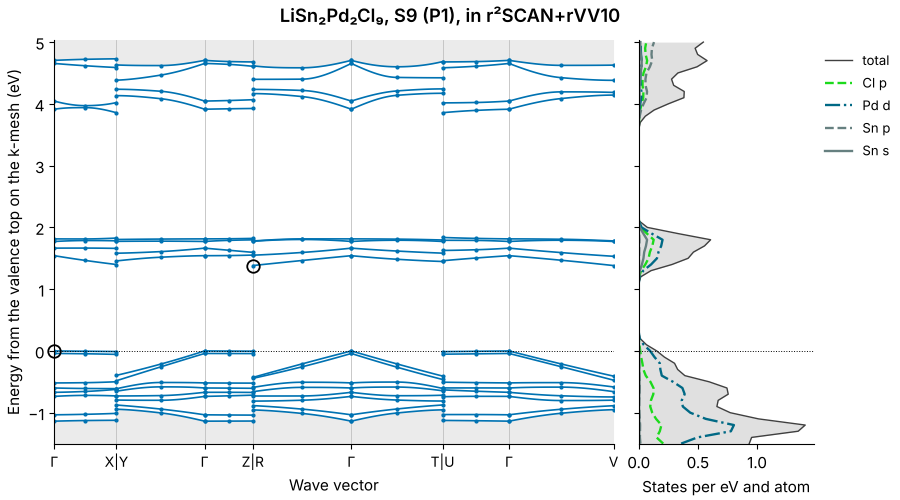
Bands and density of states of S9, in its cell of 28 atoms. The gap is 1.38 eV and indirect. The valence top lies at Γ with most weight on Pd d, and the conduction bottom at R with most on Pd d. Dots are calculated levels and lines join them in order of energy; only 16 bands round the valence top were kept, and any others lie in the grey areas. Rings mark the band edges.
